# The electronic structure of NaZn6Cu6Ag5I24, state by state (part 2 of 2)

The nominal charges in NaZn6Cu6Ag5I24 are Na +1, Zn +2, Cu +1, Ag +1 and I -1. A search with a learned interatomic potential found its low states, of which a few were chosen to stand for the rest. The states were relaxed in DFT (VASP 6.6.1, r²SCAN+rVV10, PAW, a cutoff of 600 eV, no spin-orbit coupling and no U), keeping their symmetry. They were picked by the potential's energies, as the lowest states of the close polymorphs and of some unlike ones, with samples of the orderings, so some low states are left out. The relaxations used a coarser k-mesh than the final energies and bands. A structure is given by its space group, its conventional cell in Å and degrees, and one atom of each site, with its Wyckoff position and fractional coordinates. Wave vectors and meshes refer to the primitive cell that was calculated, which isn't always the one printed. An atom's neighbours are those within 1.2 times the distance of its nearest, with each distance scaled by the two atoms' covalent radii, and any within the sum of those radii.

F2-410, an ordering of polymorph F2, has 42 atoms in the cell that was calculated.
Relaxed:
P1; a 11.434, b 11.454, c 12.159, α 105.5, β 105.5, γ 105.8
Na 0.922 0.586 0.372
Zn 0.002 0.997 0.997
Zn 0.330 0.663 0.011
Zn 0.663 0.332 0.988
Zn 0.017 0.019 0.510
Zn 0.334 0.659 0.488
Zn 0.664 0.334 0.506
Cu 0.492 0.484 0.243
Cu 0.251 0.251 0.369
Cu 0.844 0.177 0.755
Cu 0.164 0.842 0.245
Cu 0.254 0.251 0.881
Cu 0.917 0.584 0.879
Ag 0.588 0.913 0.382
Ag 0.174 0.838 0.754
Ag 0.492 0.503 0.747
Ag 0.839 0.163 0.254
Ag 0.574 0.922 0.868
I 0.283 0.449 0.299
I 0.461 0.283 0.058
I 0.213 0.047 0.185
I 0.358 0.871 0.436
I 0.614 0.132 0.312
I 0.796 0.941 0.057
I 0.543 0.690 0.182
I 0.689 0.537 0.441
I 0.962 0.823 0.310
I 0.120 0.628 0.068
I 0.878 0.363 0.156
I 0.065 0.231 0.458
I 0.274 0.456 0.820
I 0.449 0.275 0.553
I 0.229 0.060 0.691
I 0.381 0.881 0.970
I 0.625 0.136 0.793
I 0.816 0.969 0.580
I 0.551 0.714 0.667
I 0.717 0.551 0.948
I 0.946 0.784 0.810
I 0.148 0.608 0.574
I 0.878 0.381 0.690
I 0.046 0.207 0.939
Na has 4 I at 2.95 Å; Zn has 4 I at 2.61–2.65 Å; Cu has 4 I at 2.60–2.63 Å; Ag has 4 I at 2.79–2.84 Å.
By those neighbours, no two Na share an anion; no two Zn share an anion; the Cu polyhedra share corners with one another and form chains; the Ag polyhedra share corners with one another and form isolated groups. All the bonds between cations and anions together form a three-dimensional network.
Volume 32.70 Å³/atom. Energy +3.4 meV/atom above DFT's lowest, where the learned potential had +2.9 above its own lowest of these.
On the final k-mesh, 3×3×2, the largest force is 0.030 eV/Å.
The gap is 2.08 eV, and direct.
The valence top lies at k = (0.000, 0.000, 0.000) in the calculated cell's axes, and is 61% Cu d, 33% I p and 3% Ag d. Its inverse masses along x, y and z are 0.91, 0.51 and 1.11 per electron mass.
The conduction bottom lies at k = (0.000, 0.000, 0.000) in the calculated cell's axes, and is 32% I s, 30% Zn s, 15% I p, 10% Cu s and 7% Ag s. Its inverse masses along x, y and z are 4.06, 4.00 and 4.09 per electron mass.
The relaxation and the bands in r²SCAN+rVV10 took 4747 s on 60 CPU cores (Intel(R) Xeon(R) Processor).
In our DFT code, on that code's own k-mesh, r²SCAN without rVV10 gives a gap of 2.14 eV and the hybrid with 21.5% exact exchange 3.76 eV. That share is 1/ε∞, with ε∞ = 4.65 from r²SCAN's linear response for F1-1, since this one's own ε∞ wasn't calculated. Adding the shift gives 3.70 eV.

F2-495, an ordering of polymorph F2, has 42 atoms in the cell that was calculated.
Relaxed:
P1; a 11.510, b 11.545, c 12.444, α 105.7, β 105.5, γ 108.1
Na 0.661 0.336 0.999
Zn 0.742 0.757 0.620
Zn 0.086 0.423 0.625
Zn 0.408 0.072 0.614
Zn 0.750 0.752 0.122
Zn 0.093 0.416 0.136
Zn 0.413 0.072 0.133
Cu 0.159 0.819 0.242
Cu 0.502 0.503 0.258
Cu 0.836 0.167 0.254
Cu 0.998 0.999 0.007
Cu 0.332 0.662 0.005
Cu 0.331 0.668 0.495
Ag 0.490 0.492 0.740
Ag 0.002 0.994 0.496
Ag 0.669 0.335 0.496
Ag 0.171 0.835 0.756
Ag 0.845 0.174 0.753
I 0.536 0.718 0.680
I 0.729 0.567 0.932
I 0.943 0.801 0.812
I 0.126 0.621 0.553
I 0.892 0.403 0.701
I 0.054 0.208 0.954
I 0.278 0.454 0.818
I 0.434 0.269 0.541
I 0.224 0.063 0.702
I 0.387 0.870 0.952
I 0.606 0.098 0.794
I 0.769 0.950 0.544
I 0.540 0.695 0.180
I 0.716 0.559 0.436
I 0.952 0.772 0.298
I 0.127 0.615 0.065
I 0.893 0.378 0.205
I 0.046 0.221 0.438
I 0.300 0.461 0.321
I 0.439 0.281 0.081
I 0.199 0.024 0.185
I 0.363 0.866 0.428
I 0.627 0.107 0.307
I 0.795 0.964 0.069
Na has 4 I at 2.94–2.97 Å; Zn has 4 I at 2.61–2.64 Å; Cu has 4 I at 2.59–2.62 Å; Ag has 4 I at 2.80–2.85 Å.
By those neighbours, no two Na share an anion; no two Zn share an anion; the Cu polyhedra share corners with one another and form isolated groups; the Ag polyhedra share corners with one another and form isolated groups. All the bonds between cations and anions together form a three-dimensional network.
Volume 33.26 Å³/atom. Energy +4.1 meV/atom above DFT's lowest, where the learned potential had +4.2 above its own lowest of these.
On the final k-mesh, 3×3×2, the largest force is 0.025 eV/Å.
The gap is 2.14 eV, and direct.
The valence top lies at k = (0.000, 0.000, 0.000) in the calculated cell's axes, and is 61% Cu d, 33% I p and 4% Ag d. Its inverse masses along x, y and z are 0.69, 1.39 and 0.94 per electron mass.
The conduction bottom lies at k = (0.000, 0.000, 0.000) in the calculated cell's axes, and is 34% I s, 29% Zn s, 18% I p, 10% Cu s and 6% Ag s. Its inverse masses along x, y and z are 3.79, 3.69 and 3.84 per electron mass.
The relaxation and the bands in r²SCAN+rVV10 took 4860 s on 60 CPU cores (Intel(R) Xeon(R) Processor).
In our DFT code, on that code's own k-mesh, r²SCAN without rVV10 gives a gap of 2.20 eV and the hybrid with 21.5% exact exchange 3.83 eV. That share is 1/ε∞, with ε∞ = 4.65 from r²SCAN's linear response for F1-1, since this one's own ε∞ wasn't calculated. Adding the shift gives 3.77 eV.

F2-51, an ordering of polymorph F2, has 42 atoms in the cell that was calculated.
Its relaxation, from the learned potential's structure, with the volume in Å³/atom, the pressure in GPa, the largest force in eV/Å and the energy in meV/atom above the last step's:
32.711 0.00 1.554 +56.51
32.061 +0.46 1.559 +56.09
32.102 +0.43 0.968 +22.12
32.397 +0.23 0.451 +4.84
32.568 +0.13 0.253 +1.31
32.743 -0.03 0.106 +0.38
32.757 -0.04 0.057 +0.11
32.759 0.00 0.052 +0.01
32.781 -0.01 0.037 0.00
Relaxed:
P1; a 11.425, b 11.437, c 12.298, α 105.6, β 105.4, γ 106.6
Na 0.335 0.674 0.998
Zn 0.505 0.497 0.266
Zn 0.170 0.839 0.735
Zn 0.500 0.502 0.737
Zn 0.838 0.169 0.748
Zn 0.162 0.834 0.264
Zn 0.833 0.168 0.250
Cu 0.254 0.248 0.380
Cu 0.917 0.586 0.380
Cu 0.001 0.999 0.496
Cu 0.332 0.662 0.503
Cu 0.669 0.333 0.498
Cu 0.585 0.919 0.865
Ag 0.589 0.920 0.384
Ag 0.004 0.005 0.006
Ag 0.666 0.332 0.001
Ag 0.254 0.254 0.874
Ag 0.919 0.581 0.872
I 0.292 0.455 0.320
I 0.454 0.284 0.083
I 0.223 0.040 0.202
I 0.368 0.872 0.449
I 0.623 0.133 0.307
I 0.772 0.953 0.061
I 0.563 0.696 0.198
I 0.717 0.546 0.450
I 0.948 0.788 0.312
I 0.116 0.619 0.087
I 0.891 0.382 0.202
I 0.042 0.202 0.431
I 0.279 0.450 0.774
I 0.464 0.289 0.560
I 0.214 0.041 0.669
I 0.380 0.905 0.926
I 0.621 0.117 0.794
I 0.811 0.957 0.577
I 0.547 0.714 0.682
I 0.695 0.555 0.935
I 0.964 0.796 0.797
I 0.123 0.621 0.560
I 0.879 0.364 0.671
I 0.037 0.233 0.948
Na has 4 I at 2.96–2.98 Å; Zn has 4 I at 2.61–2.64 Å; Cu has 4 I at 2.60–2.62 Å; Ag has 4 I at 2.80–2.84 Å.
By those neighbours, no two Na share an anion; no two Zn share an anion; the Cu polyhedra share corners with one another and form sheets; the Ag polyhedra share corners with one another and form isolated groups and chains. All the bonds between cations and anions together form a three-dimensional network.

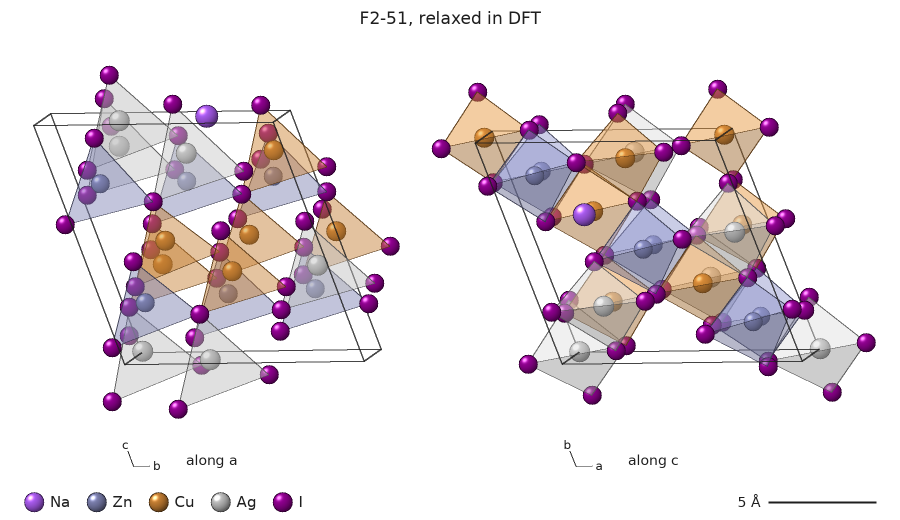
F2-51, relaxed in DFT, seen along a (left) and along c (right), with its conventional cell outlined. Polyhedra are drawn round Zn, Cu and Ag, and the bonds of Na are left out.

Volume 32.78 Å³/atom. Energy +1.2 meV/atom above DFT's lowest, where the learned potential had +1.0 above its own lowest of these.
On the final k-mesh, 3×3×2, the largest force is 0.037 eV/Å.
The gap is 2.09 eV, and direct.
The valence top lies at k = (0.000, 0.000, 0.000) in the calculated cell's axes, and is 63% Cu d and 32% I p. Its inverse masses along x, y and z are 1.17, 1.30 and 0.16 per electron mass.
The conduction bottom lies at k = (0.000, 0.000, 0.000) in the calculated cell's axes, and is 33% I s, 29% Zn s, 15% I p, 9% Cu s and 7% Ag s. Its inverse masses along x, y and z are 3.99, 3.86 and 4.04 per electron mass.
The relaxation and the bands in r²SCAN+rVV10 took 5152 s on 60 CPU cores (Intel(R) Xeon(R) Processor).
In our DFT code, on that code's own k-mesh, r²SCAN without rVV10 gives a gap of 2.14 eV and the hybrid with 21.5% exact exchange 3.77 eV. That share is 1/ε∞, with ε∞ = 4.65 from r²SCAN's linear response for F1-1, since this one's own ε∞ wasn't calculated. Adding the shift gives 3.72 eV.
The bands nearest the valence top, in eV from it:
Γ: -0.41 -0.39 -0.38 -0.33 -0.32 -0.06 -0.04 0.00 2.09 2.87 2.91 3.17 3.18 3.38 3.45 3.58
X: -0.39 -0.38 -0.35 -0.29 -0.27 -0.23 -0.15 -0.13 2.50 2.85 2.90 3.18 3.21 3.38 3.50 3.56
Y: -0.40 -0.37 -0.35 -0.31 -0.29 -0.26 -0.16 -0.02 2.82 2.84 2.90 2.91 2.96 2.97 3.73 3.75
Z: -0.43 -0.39 -0.34 -0.27 -0.25 -0.23 -0.16 -0.12 2.51 2.85 2.91 3.17 3.18 3.38 3.51 3.59
R_2: -0.41 -0.36 -0.34 -0.29 -0.26 -0.20 -0.18 -0.16 2.91 2.95 2.97 3.04 3.08 3.18 3.59 3.68
T_2: -0.40 -0.39 -0.30 -0.30 -0.26 -0.21 -0.14 -0.13 2.84 2.89 2.94 2.97 2.99 3.08 3.60 3.66
U_2: -0.45 -0.42 -0.38 -0.31 -0.30 -0.26 -0.22 -0.20 2.79 2.89 2.92 3.12 3.17 3.38 3.50 3.52
V_2: -0.46 -0.37 -0.34 -0.29 -0.27 -0.20 -0.16 -0.10 2.82 2.88 2.95 2.98 3.03 3.11 3.59 3.65
0.2 of the way from Γ to X: -0.42 -0.40 -0.36 -0.33 -0.30 -0.08 -0.06 -0.01 2.14 2.83 2.93 3.13 3.22 3.36 3.47 3.58
0.4 of the way from Γ to X: -0.43 -0.39 -0.35 -0.30 -0.27 -0.15 -0.09 -0.04 2.29 2.74 2.97 3.09 3.27 3.33 3.53 3.60
0.6 of the way from Γ to X: -0.43 -0.38 -0.34 -0.29 -0.24 -0.23 -0.13 -0.07 2.47 2.64 3.02 3.07 3.28 3.33 3.56 3.63
0.8 of the way from Γ to X: -0.41 -0.36 -0.34 -0.31 -0.27 -0.20 -0.17 -0.10 2.52 2.71 2.99 3.13 3.24 3.37 3.52 3.59
0.2 of the way from Y to Γ: -0.41 -0.37 -0.33 -0.31 -0.28 -0.26 -0.15 -0.02 2.67 2.80 2.83 3.01 3.02 3.08 3.71 3.74
0.4 of the way from Y to Γ: -0.41 -0.38 -0.33 -0.31 -0.29 -0.22 -0.12 -0.01 2.46 2.79 2.81 3.08 3.11 3.21 3.67 3.71
0.6 of the way from Y to Γ: -0.41 -0.39 -0.35 -0.32 -0.29 -0.14 -0.09 -0.01 2.27 2.82 2.83 3.14 3.16 3.30 3.56 3.66
0.8 of the way from Y to Γ: -0.41 -0.39 -0.37 -0.33 -0.31 -0.08 -0.06 0.00 2.14 2.85 2.88 3.16 3.18 3.35 3.48 3.61
0.2 of the way from Γ to Z: -0.42 -0.41 -0.34 -0.32 -0.31 -0.09 -0.05 -0.02 2.14 2.83 2.92 3.13 3.22 3.36 3.47 3.60
0.4 of the way from Γ to Z: -0.43 -0.40 -0.33 -0.29 -0.28 -0.16 -0.07 -0.04 2.29 2.74 2.96 3.10 3.27 3.33 3.52 3.62
0.6 of the way from Γ to Z: -0.44 -0.38 -0.32 -0.28 -0.24 -0.23 -0.12 -0.07 2.48 2.64 3.00 3.07 3.27 3.33 3.57 3.65
0.8 of the way from Γ to Z: -0.44 -0.38 -0.33 -0.28 -0.26 -0.20 -0.16 -0.10 2.54 2.71 2.98 3.11 3.23 3.36 3.53 3.62
0.2 of the way from R_2 to Γ: -0.43 -0.38 -0.34 -0.32 -0.26 -0.20 -0.17 -0.15 2.88 2.92 2.96 3.00 3.14 3.18 3.61 3.67
0.4 of the way from R_2 to Γ: -0.44 -0.39 -0.36 -0.33 -0.28 -0.23 -0.14 -0.11 2.74 2.84 2.96 3.01 3.12 3.24 3.62 3.67
0.6 of the way from R_2 to Γ: -0.42 -0.39 -0.37 -0.33 -0.30 -0.21 -0.10 -0.06 2.47 2.78 3.00 3.04 3.16 3.27 3.61 3.68
0.8 of the way from R_2 to Γ: -0.41 -0.39 -0.37 -0.35 -0.30 -0.11 -0.07 -0.02 2.20 2.80 2.97 3.09 3.24 3.32 3.52 3.59
0.2 of the way from Γ to T_2: -0.42 -0.40 -0.35 -0.32 -0.31 -0.07 -0.06 -0.02 2.15 2.85 2.94 3.13 3.20 3.34 3.49 3.58
0.4 of the way from Γ to T_2: -0.42 -0.39 -0.33 -0.30 -0.29 -0.14 -0.07 -0.05 2.32 2.84 2.97 3.08 3.20 3.25 3.56 3.61
0.6 of the way from Γ to T_2: -0.43 -0.38 -0.32 -0.29 -0.27 -0.20 -0.10 -0.08 2.54 2.86 2.99 3.02 3.12 3.18 3.58 3.66
0.8 of the way from Γ to T_2: -0.42 -0.38 -0.31 -0.29 -0.25 -0.22 -0.13 -0.11 2.73 2.90 2.97 2.98 3.03 3.12 3.60 3.67
0.2 of the way from U_2 to Γ: -0.45 -0.42 -0.38 -0.33 -0.29 -0.27 -0.19 -0.17 2.79 2.85 2.90 3.01 3.29 3.34 3.52 3.54
0.4 of the way from U_2 to Γ: -0.45 -0.41 -0.37 -0.34 -0.30 -0.25 -0.14 -0.11 2.62 2.79 2.90 3.11 3.24 3.34 3.53 3.59
0.6 of the way from U_2 to Γ: -0.43 -0.39 -0.38 -0.34 -0.31 -0.17 -0.09 -0.06 2.35 2.79 2.98 3.12 3.23 3.32 3.54 3.62
0.8 of the way from U_2 to Γ: -0.42 -0.40 -0.37 -0.34 -0.32 -0.09 -0.06 -0.01 2.16 2.82 2.98 3.08 3.25 3.34 3.49 3.56
0.2 of the way from Γ to V_2: -0.41 -0.39 -0.36 -0.33 -0.30 -0.09 -0.05 -0.02 2.15 2.85 2.93 3.12 3.22 3.35 3.48 3.57
0.4 of the way from Γ to V_2: -0.42 -0.38 -0.34 -0.31 -0.28 -0.16 -0.07 -0.04 2.32 2.84 2.96 3.07 3.22 3.27 3.53 3.58
0.6 of the way from Γ to V_2: -0.43 -0.39 -0.32 -0.29 -0.26 -0.23 -0.10 -0.07 2.53 2.86 2.96 3.03 3.15 3.20 3.56 3.63
0.8 of the way from Γ to V_2: -0.45 -0.39 -0.32 -0.29 -0.27 -0.22 -0.14 -0.09 2.72 2.89 2.95 3.00 3.06 3.14 3.59 3.64
The density of states per eV and atom, smeared by 0.1 eV, against the energy in eV from the valence top. An orbital's share counts only what lies in the atoms' spheres. Energies with no states are left out. Columns: total, Zn s, Zn p, Zn d, Cu s, Cu d, Ag d, I p, I d.
-7.6: 0.01 0.00 0.00 0.01 0.00 0.00 0.00 0.00 0.00
-7.4: 1.26 0.00 0.00 1.16 0.00 0.00 0.00 0.03 0.00
-7.2: 5.13 0.00 0.00 4.81 0.00 0.00 0.00 0.08 0.00
-7.0: 0.77 0.00 0.00 0.73 0.00 0.00 0.00 0.01 0.00
-5.6: 0.26 0.04 0.00 0.00 0.00 0.00 0.01 0.08 0.00
-5.4: 0.90 0.16 0.00 0.00 0.01 0.01 0.03 0.27 0.00
-5.2: 0.25 0.05 0.00 0.00 0.00 0.00 0.01 0.08 0.00
-5.0: 0.03 0.00 0.00 0.00 0.00 0.00 0.00 0.01 0.00
-4.8: 0.41 0.00 0.00 0.00 0.04 0.00 0.02 0.14 0.00
-4.6: 0.64 0.00 0.01 0.01 0.05 0.01 0.07 0.21 0.00
-4.4: 0.98 0.00 0.01 0.01 0.02 0.01 0.25 0.27 0.00
-4.2: 1.51 0.00 0.01 0.01 0.01 0.02 0.51 0.38 0.00
-4.0: 1.62 0.00 0.01 0.02 0.01 0.03 0.59 0.39 0.00
-3.8: 1.43 0.00 0.01 0.02 0.01 0.03 0.52 0.34 0.00
-3.6: 1.33 0.00 0.01 0.01 0.01 0.04 0.52 0.30 0.00
-3.4: 1.57 0.00 0.02 0.01 0.00 0.09 0.56 0.38 0.00
-3.2: 1.56 0.00 0.02 0.02 0.00 0.14 0.36 0.47 0.00
-3.0: 1.25 0.00 0.02 0.02 0.00 0.13 0.23 0.41 0.00
-2.8: 1.17 0.00 0.02 0.02 0.00 0.13 0.16 0.40 0.00
-2.6: 1.25 0.00 0.02 0.02 0.00 0.15 0.14 0.46 0.00
-2.4: 1.38 0.00 0.02 0.02 0.00 0.17 0.14 0.52 0.00
-2.2: 1.08 0.00 0.02 0.02 0.00 0.13 0.12 0.41 0.00
-2.0: 0.88 0.00 0.01 0.01 0.00 0.10 0.13 0.32 0.00
-1.8: 1.06 0.00 0.01 0.01 0.00 0.15 0.19 0.35 0.00
-1.6: 0.93 0.00 0.01 0.01 0.00 0.15 0.17 0.31 0.00
-1.4: 0.84 0.00 0.00 0.01 0.00 0.22 0.14 0.24 0.00
-1.2: 1.45 0.00 0.00 0.01 0.00 0.83 0.12 0.23 0.01
-1.0: 1.75 0.00 0.01 0.01 0.00 1.21 0.07 0.20 0.01
-0.8: 1.21 0.00 0.00 0.00 0.00 0.81 0.03 0.16 0.00
-0.6: 1.16 0.00 0.00 0.00 0.00 0.74 0.02 0.18 0.00
-0.4: 1.24 0.00 0.00 0.00 0.00 0.75 0.02 0.23 0.00
-0.2: 0.85 0.00 0.00 0.00 0.00 0.49 0.01 0.18 0.00
0.0: 0.21 0.00 0.00 0.00 0.00 0.11 0.00 0.05 0.00
0.2: 0.01 0.00 0.00 0.00 0.00 0.00 0.00 0.00 0.00
2.0: 0.01 0.00 0.00 0.00 0.00 0.00 0.00 0.00 0.00
2.2: 0.01 0.00 0.00 0.00 0.00 0.00 0.00 0.00 0.00
2.4: 0.02 0.00 0.00 0.00 0.00 0.00 0.00 0.00 0.00
2.6: 0.11 0.02 0.00 0.00 0.00 0.00 0.00 0.02 0.00
2.8: 0.36 0.08 0.00 0.00 0.00 0.01 0.00 0.06 0.01
3.0: 0.53 0.14 0.00 0.00 0.00 0.01 0.00 0.10 0.02
3.2: 0.28 0.07 0.00 0.00 0.00 0.00 0.00 0.05 0.01
3.4: 0.19 0.03 0.00 0.00 0.00 0.00 0.00 0.03 0.01
3.6: 0.44 0.01 0.01 0.00 0.01 0.01 0.00 0.04 0.02
3.8: 0.68 0.01 0.02 0.00 0.03 0.01 0.00 0.07 0.04
4.0: 0.75 0.01 0.02 0.00 0.06 0.01 0.01 0.07 0.05
4.2: 0.66 0.01 0.02 0.00 0.07 0.01 0.00 0.06 0.04
4.4: 0.61 0.01 0.02 0.00 0.05 0.01 0.00 0.05 0.04
4.6: 0.60 0.00 0.03 0.00 0.03 0.01 0.01 0.05 0.04
4.8: 0.57 0.00 0.03 0.00 0.02 0.01 0.00 0.05 0.04
5.0: 0.54 0.00 0.03 0.00 0.02 0.01 0.01 0.05 0.04
5.2: 0.71 0.01 0.04 0.01 0.01 0.01 0.01 0.07 0.06
5.4: 0.83 0.00 0.04 0.01 0.02 0.01 0.01 0.08 0.07
5.6: 0.70 0.00 0.04 0.00 0.01 0.01 0.01 0.06 0.06
5.8: 0.58 0.00 0.03 0.00 0.01 0.01 0.00 0.04 0.06
6.0: 0.73 0.00 0.04 0.00 0.01 0.01 0.00 0.05 0.08
6.2: 0.97 0.00 0.05 0.01 0.01 0.01 0.01 0.06 0.11
6.4: 1.03 0.00 0.06 0.01 0.00 0.01 0.01 0.07 0.12
6.6: 1.03 0.00 0.06 0.01 0.01 0.01 0.01 0.07 0.12
6.8: 0.95 0.00 0.05 0.01 0.01 0.01 0.01 0.07 0.11
7.0: 0.81 0.00 0.03 0.01 0.00 0.01 0.01 0.06 0.10
7.2: 0.69 0.00 0.02 0.01 0.00 0.01 0.00 0.05 0.08
7.4: 0.69 0.00 0.02 0.01 0.00 0.01 0.00 0.05 0.09
7.6: 0.74 0.00 0.02 0.01 0.00 0.01 0.01 0.06 0.10
7.8: 0.77 0.00 0.02 0.01 0.00 0.01 0.01 0.06 0.10
8.0: 0.66 0.00 0.01 0.01 0.00 0.01 0.00 0.06 0.09
8.2: 0.69 0.00 0.01 0.01 0.00 0.01 0.00 0.06 0.09
8.4: 0.77 0.00 0.02 0.01 0.00 0.01 0.01 0.07 0.11

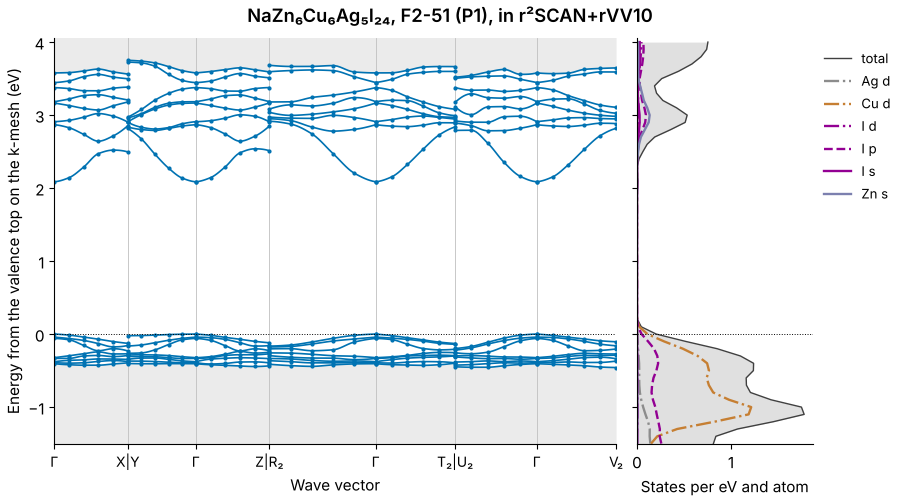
Bands and density of states of F2-51, in its cell of 42 atoms. The gap is 2.09 eV and direct. The valence top lies at Γ with most weight on Cu d, and the conduction bottom at Γ with most on I s. Dots are calculated levels and lines join them in order of energy; only 16 bands round the valence top were kept, and any others lie in the grey areas.

F2-608, an ordering of polymorph F2, has 42 atoms in the cell that was calculated.
Relaxed:
P1; a 11.446, b 11.470, c 12.362, α 105.3, β 105.8, γ 106.9
Na 0.331 0.672 0.497
Zn 0.750 0.753 0.631
Zn 0.078 0.407 0.627
Zn 0.419 0.093 0.632
Zn 0.002 0.005 0.000
Zn 0.070 0.411 0.123
Zn 0.424 0.084 0.106
Cu 0.502 0.494 0.751
Cu 0.840 0.172 0.246
Cu 0.668 0.330 0.992
Cu 0.001 0.000 0.504
Cu 0.168 0.834 0.748
Cu 0.826 0.159 0.749
Ag 0.169 0.828 0.263
Ag 0.491 0.500 0.243
Ag 0.332 0.659 0.000
Ag 0.660 0.322 0.499
Ag 0.747 0.734 0.124
I 0.561 0.715 0.713
I 0.708 0.526 0.924
I 0.966 0.795 0.819
I 0.099 0.615 0.570
I 0.880 0.371 0.702
I 0.042 0.209 0.932
I 0.291 0.442 0.803
I 0.436 0.290 0.559
I 0.208 0.040 0.689
I 0.379 0.877 0.924
I 0.625 0.121 0.814
I 0.798 0.961 0.572
I 0.545 0.736 0.211
I 0.717 0.555 0.448
I 0.959 0.790 0.336
I 0.101 0.608 0.053
I 0.866 0.376 0.186
I 0.030 0.202 0.438
I 0.263 0.421 0.299
I 0.456 0.286 0.042
I 0.218 0.046 0.178
I 0.414 0.914 0.448
I 0.624 0.117 0.292
I 0.803 0.970 0.065
Na has 4 I at 2.95–3.00 Å; Zn has 4 I at 2.58–2.71 Å; Cu has 4 I at 2.56–2.65 Å; Ag has 4 I at 2.74–2.92 Å.
By those neighbours, no two Na share an anion; the Zn polyhedra share corners with one another and form isolated groups; the Cu polyhedra share corners with one another and form chains; the Ag polyhedra share corners with one another and form chains. All the bonds between cations and anions together form a three-dimensional network.
Volume 33.02 Å³/atom. Energy +11.6 meV/atom above DFT's lowest, where the learned potential had +12.7 above its own lowest of these.
On the final k-mesh, 3×3×2, the largest force is 0.033 eV/Å.
The gap is 1.94 eV, and direct.
The valence top lies at k = (0.000, 0.000, 0.000) in the calculated cell's axes, and is 60% Cu d, 33% I p and 4% Ag d. Its inverse masses along x, y and z are 0.69, 1.41 and 0.60 per electron mass.
The conduction bottom lies at k = (0.000, 0.000, 0.000) in the calculated cell's axes, and is 34% Zn s, 30% I s, 20% I p, 7% Cu s and 5% Ag s. Its inverse masses along x, y and z are 3.64, 3.44 and 3.48 per electron mass.
The relaxation and the bands in r²SCAN+rVV10 took 4703 s on 60 CPU cores (Intel(R) Xeon(R) Processor).
In our DFT code, on that code's own k-mesh, r²SCAN without rVV10 gives a gap of 1.99 eV and the hybrid with 21.5% exact exchange 3.59 eV. That share is 1/ε∞, with ε∞ = 4.65 from r²SCAN's linear response for F1-1, since this one's own ε∞ wasn't calculated. Adding the shift gives 3.54 eV.

F3-1, one ordering of polymorph F3, has 42 atoms in the cell that was calculated.
Its relaxation, from the learned potential's structure, with the volume in Å³/atom, the pressure in GPa, the largest force in eV/Å and the energy in meV/atom above the last step's:
32.680 +0.01 0.175 +1.18
33.338 -0.45 0.168 +1.46
32.889 -0.01 0.016 0.00
Relaxed:
P1; a 11.455, b 11.482, c 11.761, α 82.3, β 64.9, γ 81.6
Na 0.392 0.847 0.033
Zn 0.702 0.684 0.709
Zn 0.418 0.637 0.387
Zn 0.138 0.577 0.048
Zn 0.208 0.189 0.709
Zn 0.925 0.139 0.375
Zn 0.647 0.095 0.045
Cu 0.045 0.762 0.384
Cu 0.323 0.811 0.712
Cu 0.552 0.267 0.376
Cu 0.907 0.317 0.044
Cu 0.266 0.214 0.046
Cu 0.833 0.313 0.713
Ag 0.664 0.898 0.386
Ag 0.768 0.703 0.051
Ag 0.951 0.946 0.710
Ag 0.174 0.390 0.375
Ag 0.451 0.443 0.717
I 0.557 0.862 0.653
I 0.027 0.573 0.295
I 0.945 0.727 0.628
I 0.715 0.485 0.616
I 0.282 0.810 0.316
I 0.600 0.647 0.953
I 0.660 0.672 0.316
I 0.435 0.441 0.286
I 0.844 0.934 0.976
I 0.301 0.619 0.633
I 0.191 0.792 0.955
I 0.980 0.529 0.956
I 0.069 0.363 0.641
I 0.527 0.078 0.291
I 0.453 0.229 0.619
I 0.214 0.991 0.617
I 0.795 0.308 0.289
I 0.108 0.163 0.958
I 0.170 0.173 0.289
I 0.929 0.937 0.292
I 0.343 0.424 0.982
I 0.811 0.128 0.621
I 0.734 0.302 0.958
I 0.487 0.083 0.942
Na has 4 I at 2.97–3.01 Å; Zn has 4 I at 2.61–2.65 Å; Cu has 4 I at 2.58–2.63 Å; Ag has 4 I at 2.81–2.84 Å.
By those neighbours, no two Na share an anion; no two Zn share an anion; the Cu polyhedra share corners with one another and form isolated groups; the Ag polyhedra share corners with one another and form isolated groups. All the bonds between cations and anions together form a three-dimensional network.

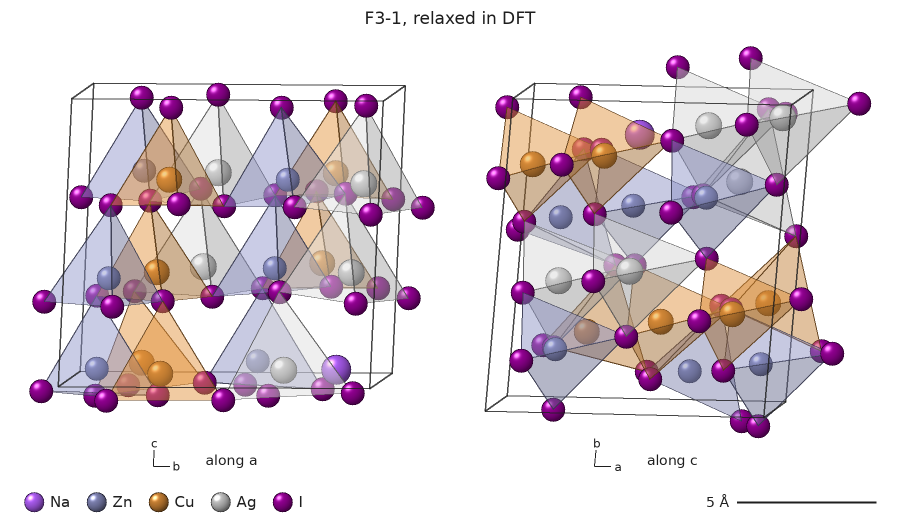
F3-1, relaxed in DFT, seen along a (left) and along c (right), with its conventional cell outlined. Polyhedra are drawn round Zn, Cu and Ag, and the bonds of Na are left out.

Volume 32.89 Å³/atom. Energy +0.5 meV/atom above DFT's lowest, where the learned potential had +0.2 above its own lowest of these.
On the final k-mesh, 3×2×2, the largest force is 0.052 eV/Å.
The gap is 2.19 eV, and direct.
The valence top lies at k = (0.000, 0.000, 0.000) in the calculated cell's axes, and is 59% Cu d, 34% I p and 4% Ag d. Its inverse masses along x, y and z are 1.94, 0.33 and 0.50 per electron mass.
The conduction bottom lies at k = (0.000, 0.000, 0.000) in the calculated cell's axes, and is 34% I s, 28% Zn s, 16% I p, 9% Ag s and 8% Cu s. Its inverse masses along x, y and z are 4.02, 3.92 and 3.99 per electron mass.
The relaxation and the bands in r²SCAN+rVV10 took 38.9 CPU core-hours.
In our DFT code, on that code's own k-mesh, r²SCAN without rVV10 gives a gap of 2.25 eV and the hybrid with 21.5% exact exchange 3.86 eV. That share is 1/ε∞, with ε∞ = 4.65 from r²SCAN's linear response for F1-1, since this one's own ε∞ wasn't calculated. Adding the shift gives 3.80 eV.
The density of states per eV and atom, smeared by 0.1 eV, against the energy in eV from the valence top. An orbital's share counts only what lies in the atoms' spheres. Energies with no states are left out. Columns: total, Cu s, Cu d, Zn s, Zn d, Ag d, I p, I d.
-7.4: 0.40 0.00 0.00 0.00 0.37 0.00 0.01 0.00
-7.2: 4.64 0.00 0.00 0.00 4.33 0.00 0.08 0.00
-7.0: 2.08 0.00 0.00 0.00 1.97 0.00 0.02 0.00
-6.8: 0.03 0.00 0.00 0.00 0.03 0.00 0.00 0.00
-5.6: 0.13 0.00 0.00 0.02 0.00 0.00 0.04 0.00
-5.4: 0.85 0.01 0.01 0.15 0.00 0.02 0.26 0.00
-5.2: 0.43 0.00 0.00 0.08 0.00 0.01 0.13 0.00
-5.0: 0.01 0.00 0.00 0.00 0.00 0.00 0.00 0.00
-4.8: 0.15 0.01 0.00 0.00 0.00 0.01 0.05 0.00
-4.6: 0.68 0.06 0.01 0.00 0.01 0.07 0.22 0.00
-4.4: 0.90 0.03 0.01 0.00 0.01 0.17 0.27 0.00
-4.2: 1.28 0.01 0.01 0.00 0.01 0.40 0.34 0.00
-4.0: 1.60 0.01 0.03 0.00 0.01 0.59 0.38 0.00
-3.8: 1.58 0.01 0.04 0.00 0.01 0.59 0.37 0.00
-3.6: 1.47 0.01 0.04 0.00 0.02 0.54 0.34 0.00
-3.4: 1.34 0.01 0.06 0.00 0.01 0.47 0.32 0.00
-3.2: 1.34 0.01 0.10 0.00 0.02 0.36 0.38 0.00
-3.0: 1.40 0.00 0.13 0.00 0.02 0.29 0.44 0.00
-2.8: 1.26 0.00 0.14 0.00 0.02 0.21 0.42 0.00
-2.6: 1.28 0.00 0.15 0.00 0.02 0.17 0.45 0.00
-2.4: 1.49 0.00 0.21 0.00 0.02 0.17 0.54 0.00
-2.2: 1.28 0.00 0.19 0.00 0.02 0.14 0.47 0.00
-2.0: 0.92 0.00 0.14 0.00 0.01 0.11 0.33 0.00
-1.8: 1.02 0.00 0.17 0.00 0.01 0.18 0.32 0.00
-1.6: 1.16 0.00 0.19 0.00 0.01 0.21 0.37 0.00
-1.4: 0.96 0.00 0.17 0.00 0.01 0.17 0.31 0.00
-1.2: 0.70 0.00 0.26 0.00 0.00 0.10 0.17 0.00
-1.0: 1.34 0.00 1.00 0.00 0.00 0.04 0.12 0.00
-0.8: 1.44 0.00 1.03 0.00 0.00 0.03 0.16 0.00
-0.6: 1.21 0.00 0.81 0.00 0.00 0.02 0.16 0.00
-0.4: 1.72 0.00 1.05 0.00 0.01 0.03 0.29 0.01
-0.2: 1.04 0.00 0.58 0.00 0.01 0.02 0.22 0.00
0.0: 0.24 0.00 0.13 0.00 0.00 0.01 0.06 0.00
0.2: 0.01 0.00 0.00 0.00 0.00 0.00 0.00 0.00
2.2: 0.02 0.00 0.00 0.00 0.00 0.00 0.00 0.00
2.6: 0.05 0.00 0.00 0.01 0.00 0.00 0.01 0.00
2.8: 0.24 0.00 0.00 0.05 0.00 0.00 0.04 0.01
3.0: 0.50 0.00 0.01 0.12 0.00 0.00 0.09 0.02
3.2: 0.49 0.00 0.01 0.13 0.00 0.00 0.09 0.02
3.4: 0.18 0.00 0.00 0.03 0.00 0.00 0.03 0.01
3.6: 0.40 0.02 0.00 0.01 0.00 0.00 0.04 0.02
3.8: 0.58 0.03 0.01 0.01 0.00 0.00 0.06 0.03
4.0: 0.64 0.05 0.01 0.01 0.00 0.00 0.07 0.04
4.2: 0.60 0.06 0.01 0.01 0.00 0.00 0.05 0.04
4.4: 0.57 0.05 0.01 0.00 0.00 0.00 0.05 0.04
4.6: 0.63 0.03 0.01 0.01 0.00 0.01 0.05 0.05
4.8: 0.62 0.03 0.01 0.01 0.00 0.01 0.05 0.05
5.0: 0.69 0.02 0.01 0.01 0.01 0.01 0.06 0.05
5.2: 0.77 0.02 0.01 0.01 0.01 0.01 0.06 0.06
5.4: 0.65 0.01 0.01 0.00 0.00 0.00 0.05 0.06
5.6: 0.69 0.01 0.01 0.00 0.00 0.01 0.06 0.06
5.8: 0.72 0.01 0.01 0.00 0.00 0.01 0.06 0.07
6.0: 0.77 0.01 0.01 0.00 0.00 0.01 0.06 0.08

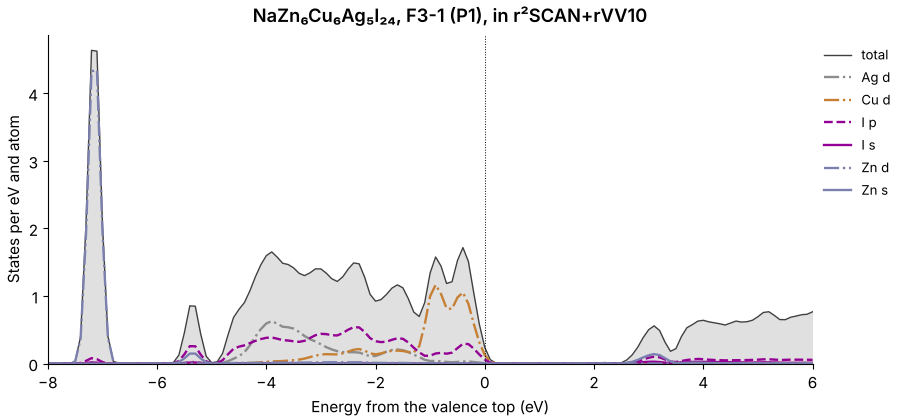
Density of states of F3-1, smeared by 0.1 eV. The gap on the k-mesh is 2.19 eV. The valence top has most weight on Cu d, and the conduction bottom on I s. No bands along a path were calculated for this cell of 42 atoms.

F3-150, an ordering of polymorph F3, has 42 atoms in the cell that was calculated.
Relaxed:
P1; a 11.381, b 11.467, c 11.739, α 82.6, β 65.5, γ 83.8
Na 0.548 0.264 0.376
Zn 0.699 0.702 0.703
Zn 0.416 0.654 0.377
Zn 0.144 0.587 0.047
Zn 0.195 0.188 0.718
Zn 0.932 0.129 0.379
Zn 0.654 0.068 0.046
Cu 0.401 0.823 0.041
Cu 0.047 0.772 0.379
Cu 0.325 0.822 0.711
Cu 0.904 0.324 0.050
Cu 0.680 0.880 0.383
Cu 0.953 0.946 0.704
Ag 0.275 0.198 0.046
Ag 0.816 0.316 0.725
Ag 0.770 0.702 0.046
Ag 0.158 0.395 0.378
Ag 0.436 0.457 0.711
I 0.567 0.871 0.626
I 0.026 0.581 0.292
I 0.945 0.745 0.624
I 0.703 0.502 0.614
I 0.290 0.818 0.286
I 0.589 0.667 0.949
I 0.663 0.679 0.310
I 0.418 0.463 0.278
I 0.860 0.929 0.949
I 0.299 0.635 0.623
I 0.223 0.801 0.957
I 0.982 0.535 0.955
I 0.078 0.370 0.642
I 0.545 0.031 0.291
I 0.439 0.224 0.656
I 0.197 0.990 0.626
I 0.825 0.312 0.293
I 0.084 0.160 0.965
I 0.176 0.164 0.312
I 0.920 0.934 0.290
I 0.343 0.435 0.977
I 0.816 0.104 0.625
I 0.711 0.293 0.990
I 0.489 0.034 0.952
Na has 4 I at 2.96–2.98 Å; Zn has 4 I at 2.60–2.65 Å; Cu has 4 I at 2.59–2.64 Å; Ag has 4 I at 2.79–2.85 Å.
By those neighbours, no two Na share an anion; no two Zn share an anion; the Cu polyhedra share corners with one another and form isolated groups and sheets; the Ag polyhedra share corners with one another and form isolated groups and chains. All the bonds between cations and anions together form a three-dimensional network.
Volume 32.84 Å³/atom. Energy +2.9 meV/atom above DFT's lowest, where the learned potential had +1.9 above its own lowest of these.
On the final k-mesh, 3×2×2, the largest force is 0.059 eV/Å.
The gap is 2.10 eV, and direct.
The valence top lies at k = (0.000, 0.000, 0.000) in the calculated cell's axes, and is 61% Cu d and 34% I p. Its inverse masses along x, y and z are 1.71, 0.27 and 0.85 per electron mass.
The conduction bottom lies at k = (0.000, 0.000, 0.000) in the calculated cell's axes, and is 33% I s, 30% Zn s, 16% I p, 10% Cu s and 6% Ag s. Its inverse masses along x, y and z are 4.01, 3.96 and 3.97 per electron mass.
The relaxation and the bands in r²SCAN+rVV10 took 6363 s on 60 CPU cores (Intel(R) Xeon(R) Processor).
In our DFT code, on that code's own k-mesh, r²SCAN without rVV10 gives a gap of 2.16 eV and the hybrid with 21.5% exact exchange 3.77 eV. That share is 1/ε∞, with ε∞ = 4.65 from r²SCAN's linear response for F1-1, since this one's own ε∞ wasn't calculated. Adding the shift gives 3.71 eV.

F3-516, an ordering of polymorph F3, has 42 atoms in the cell that was calculated.
Relaxed:
P1; a 11.377, b 11.459, c 11.747, α 65.8, β 82.4, γ 82.9
Na 0.372 0.563 0.618
Zn 0.169 0.603 0.953
Zn 0.668 0.099 0.950
Zn 0.114 0.317 0.624
Zn 0.055 0.050 0.294
Zn 0.624 0.825 0.628
Zn 0.556 0.559 0.276
Cu 0.794 0.738 0.954
Cu 0.301 0.305 0.283
Cu 0.431 0.854 0.951
Cu 0.798 0.806 0.287
Cu 0.862 0.075 0.620
Cu 0.290 0.221 0.964
Ag 0.238 0.959 0.622
Ag 0.169 0.678 0.280
Ag 0.741 0.451 0.615
Ag 0.676 0.173 0.288
Ag 0.927 0.355 0.955
I 0.127 0.416 0.378
I 0.457 0.960 0.707
I 0.265 0.062 0.358
I 0.496 0.319 0.373
I 0.172 0.704 0.710
I 0.322 0.401 0.038
I 0.315 0.294 0.721
I 0.581 0.584 0.732
I 0.082 0.134 0.049
I 0.394 0.703 0.344
I 0.210 0.788 0.017
I 0.452 0.026 0.040
I 0.623 0.915 0.384
I 0.961 0.470 0.691
I 0.762 0.564 0.353
I 0.993 0.812 0.382
I 0.685 0.195 0.704
I 0.826 0.906 0.043
I 0.825 0.833 0.710
I 0.049 0.082 0.721
I 0.583 0.655 0.031
I 0.891 0.184 0.378
I 0.689 0.282 0.025
I 0.951 0.541 0.049
Na has 4 I at 2.94–2.97 Å; Zn has 4 I at 2.59–2.65 Å; Cu has 4 I at 2.59–2.64 Å; Ag has 4 I at 2.80–2.85 Å.
By those neighbours, no two Na share an anion; no two Zn share an anion; the Cu polyhedra share corners with one another and form isolated groups; the Ag polyhedra share corners with one another and form isolated groups. All the bonds between cations and anions together form a three-dimensional network.
Volume 32.88 Å³/atom. Energy +4.8 meV/atom above DFT's lowest, where the learned potential had +3.5 above its own lowest of these.
On the final k-mesh, 3×2×2, the largest force is 0.051 eV/Å.
The gap is 2.13 eV, and direct.
The valence top lies at k = (0.000, 0.000, 0.000) in the calculated cell's axes, and is 59% Cu d and 35% I p. Its inverse masses along x, y and z are 1.25, 0.89 and 0.30 per electron mass.
The conduction bottom lies at k = (0.000, 0.000, 0.000) in the calculated cell's axes, and is 32% I s, 30% Zn s, 16% I p, 10% Cu s and 6% Ag s. Its inverse masses along x, y and z are 4.01, 3.79 and 3.85 per electron mass.
The relaxation and the bands in r²SCAN+rVV10 took 5518 s on 60 CPU cores (Intel(R) Xeon(R) Processor).
In our DFT code, on that code's own k-mesh, r²SCAN without rVV10 gives a gap of 2.18 eV and the hybrid with 21.5% exact exchange 3.79 eV. That share is 1/ε∞, with ε∞ = 4.65 from r²SCAN's linear response for F1-1, since this one's own ε∞ wasn't calculated. Adding the shift gives 3.74 eV.

F3-865, an ordering of polymorph F3, has 42 atoms in the cell that was calculated.
Relaxed:
P1; a 11.456, b 11.532, c 11.667, α 65.2, β 81.5, γ 82.3
Na 0.622 0.796 0.687
Zn 0.175 0.599 0.965
Zn 0.672 0.105 0.953
Zn 0.363 0.573 0.610
Zn 0.797 0.800 0.295
Zn 0.099 0.339 0.611
Zn 0.047 0.058 0.287
Cu 0.175 0.672 0.286
Cu 0.739 0.443 0.613
Cu 0.813 0.736 0.945
Cu 0.674 0.161 0.293
Cu 0.306 0.303 0.295
Cu 0.862 0.084 0.615
Ag 0.230 0.959 0.621
Ag 0.431 0.843 0.953
Ag 0.921 0.360 0.950
Ag 0.299 0.233 0.957
Ag 0.549 0.545 0.276
I 0.129 0.435 0.364
I 0.436 0.993 0.695
I 0.252 0.067 0.354
I 0.506 0.287 0.378
I 0.192 0.693 0.710
I 0.339 0.414 0.046
I 0.309 0.335 0.686
I 0.556 0.544 0.712
I 0.074 0.135 0.040
I 0.370 0.694 0.365
I 0.193 0.781 0.039
I 0.465 0.021 0.056
I 0.631 0.922 0.383
I 0.933 0.479 0.685
I 0.768 0.556 0.368
I 0.006 0.807 0.372
I 0.689 0.205 0.703
I 0.831 0.903 0.041
I 0.864 0.840 0.705
I 0.049 0.102 0.712
I 0.608 0.643 0.011
I 0.874 0.186 0.368
I 0.692 0.272 0.044
I 0.959 0.534 0.050
Na has 5 I at 2.92–3.43 Å; Zn has 4 I at 2.56–2.72 Å; Cu has 4 I at 2.56–2.67 Å; Ag has 4 I at 2.76–2.90 Å.
By those neighbours, no two Na share an anion; the Zn polyhedra share corners with one another and form isolated groups; the Cu polyhedra share corners with one another and form isolated groups; the Ag polyhedra share corners with one another and form isolated groups. All the bonds between cations and anions together form a three-dimensional network.
Volume 32.85 Å³/atom. Energy +14.6 meV/atom above DFT's lowest, where the learned potential had +15.0 above its own lowest of these.
On the final k-mesh, 3×2×2, the largest force is 0.051 eV/Å.
The gap is 1.92 eV, and direct.
The valence top lies at k = (0.000, 0.000, 0.000) in the calculated cell's axes, and is 58% Cu d, 35% I p and 5% Ag d. Its inverse masses along x, y and z are 0.70, 0.24 and 1.32 per electron mass.
The conduction bottom lies at k = (0.000, 0.000, 0.000) in the calculated cell's axes, and is 35% Zn s, 29% I s, 18% I p, 6% Cu s and 5% Ag s. Its inverse masses along x, y and z are 3.76, 3.48 and 3.88 per electron mass.
The relaxation and the bands in r²SCAN+rVV10 took 7034 s on 60 CPU cores (Intel(R) Xeon(R) Processor).
In our DFT code, on that code's own k-mesh, r²SCAN without rVV10 gives a gap of 1.97 eV and the hybrid with 21.5% exact exchange 3.54 eV. That share is 1/ε∞, with ε∞ = 4.65 from r²SCAN's linear response for F1-1, since this one's own ε∞ wasn't calculated. Adding the shift gives 3.49 eV.

S1238, an ordered state, has 42 atoms in the cell that was calculated.
Relaxed:
P1; a 11.424, b 11.559, c 11.569, α 111.2, β 96.5, γ 97.9
Na 0.777 0.166 0.189
Zn 0.532 0.741 0.100
Zn 0.464 0.243 0.889
Zn 0.201 0.409 0.439
Zn 0.134 0.920 0.217
Zn 0.862 0.070 0.765
Zn 0.791 0.599 0.562
Cu 0.242 0.247 0.141
Cu 0.754 0.735 0.841
Cu 0.899 0.922 0.482
Cu 0.428 0.409 0.179
Cu 0.560 0.586 0.815
Cu 0.093 0.073 0.512
Ag 0.399 0.939 0.976
Ag 0.048 0.600 0.317
Ag 0.282 0.739 0.351
Ag 0.716 0.263 0.660
Ag 0.949 0.410 0.693
I 0.554 0.988 0.205
I 0.435 0.003 0.774
I 0.623 0.333 0.097
I 0.366 0.663 0.896
I 0.271 0.332 0.967
I 0.724 0.659 0.022
I 0.796 0.982 0.929
I 0.174 0.003 0.041
I 0.222 0.654 0.543
I 0.102 0.673 0.117
I 0.290 0.004 0.428
I 0.040 0.330 0.227
I 0.935 0.994 0.297
I 0.391 0.327 0.356
I 0.487 0.656 0.277
I 0.835 0.675 0.381
I 0.896 0.319 0.880
I 0.766 0.349 0.464
I 0.957 0.673 0.765
I 0.701 0.995 0.556
I 0.592 0.664 0.633
I 0.058 0.994 0.690
I 0.151 0.320 0.610
I 0.503 0.340 0.718
Na has 6 I at 3.05–3.32 Å; Zn has 4 I at 2.56–2.68 Å; Cu has 4 I at 2.58–2.76 Å; Ag has 4 I at 2.75–2.99 Å.
By those neighbours, no two Na share an anion; no two Zn share an anion; the Cu polyhedra share edges with one another and form isolated groups; the Ag polyhedra share edges with one another and form isolated groups. All the bonds between cations and anions together form a three-dimensional network.
Volume 33.07 Å³/atom. Energy +8.8 meV/atom above DFT's lowest, where the learned potential had +14.4 above its own lowest of these.
On the final k-mesh, 2×2×2, the largest force is 0.053 eV/Å.
The gap is 2.24 eV, and direct.
The valence top lies at k = (0.000, 0.000, 0.000) in the calculated cell's axes, and is 58% Cu d and 37% I p. Its inverse masses along x, y and z are 0.61, 0.61 and 1.21 per electron mass.
The conduction bottom lies at k = (0.000, 0.000, 0.000) in the calculated cell's axes, and is 33% I s, 25% Zn s, 22% I p, 8% Ag s and 5% Cu s. Its inverse masses along x, y and z are 3.21, 4.00 and 3.28 per electron mass.
The relaxation and the bands in r²SCAN+rVV10 took 61.25 CPU core-hours.
In our DFT code, on that code's own k-mesh, r²SCAN without rVV10 gives a gap of 2.30 eV and the hybrid with 21.5% exact exchange 3.88 eV. That share is 1/ε∞, with ε∞ = 4.65 from r²SCAN's linear response for F1-1, since this one's own ε∞ wasn't calculated. Adding the shift gives 3.81 eV.

S1239, an ordered state, has 42 atoms in the cell that was calculated.
Relaxed:
I222; a 6.038, b 18.353, c 24.783, α 90.0, β 90.0, γ 90.0
Na 2c 0.500 0.500 0.000
Zn 8k 0.503 0.327 0.868
Zn 4j 0.000 0.500 0.635
Cu 8k 0.002 0.666 0.753
Cu 4i 0.500 0.500 0.246
Ag 4h 0.500 0.682 0.000
Ag 4h 0.500 0.840 0.000
Ag 2b 0.500 0.000 0.000
I 8k 0.755 0.755 0.808
I 8k 0.230 0.759 0.925
I 8k 0.232 0.920 0.075
I 8k 0.254 0.584 0.306
I 8k 0.247 0.583 0.813
I 8k 0.770 0.596 0.929
Na has 4 I at 2.98 Å; Zn has 4 I at 2.62–2.65 Å; Cu has 4 I at 2.60 Å; Ag has 4 I at 2.85–2.89 Å.
By those neighbours, no two Na share an anion; no two Zn share an anion; the Cu polyhedra share corners with one another and form sheets; the Ag polyhedra share edges with one another and form isolated groups. All the bonds between cations and anions together form a three-dimensional network.
Volume 32.69 Å³/atom. Energy +10.2 meV/atom above DFT's lowest, where the learned potential had +14.6 above its own lowest of these.
On the final k-mesh, 4×2×2, the largest force is 0.018 eV/Å.
The gap is 2.02 eV, and direct.
The valence top lies at k = (0.000, 0.000, 0.000) in the calculated cell's axes, and is 66% Cu d and 31% I p. Its inverse masses along x, y and z are 1.62, 1.26 and 0.27 per electron mass.
The conduction bottom lies at k = (0.000, 0.000, 0.000) in the calculated cell's axes, and is 31% Zn s, 30% I s, 23% I p, 6% Cu s and 5% Ag s. Its inverse masses along x, y and z are 3.71, 3.69 and 3.23 per electron mass.
The relaxation and the bands in r²SCAN+rVV10 took 49.43 CPU core-hours.
In our DFT code, on that code's own k-mesh, r²SCAN without rVV10 gives a gap of 2.08 eV and the hybrid with 21.5% exact exchange 3.71 eV. That share is 1/ε∞, with ε∞ = 4.65 from r²SCAN's linear response for F1-1, since this one's own ε∞ wasn't calculated. Adding the shift gives 3.66 eV.

S1262, an ordered state, has 42 atoms in the cell that was calculated.
Relaxed:
P1; a 8.756, b 11.381, c 14.426, α 85.1, β 83.1, γ 76.1
Na 0.531 0.752 0.234
Zn 0.634 0.068 0.436
Zn 0.300 0.395 0.435
Zn 0.965 0.736 0.431
Zn 0.369 0.932 0.567
Zn 0.037 0.267 0.565
Zn 0.704 0.597 0.568
Cu 0.808 0.872 0.935
Cu 0.850 0.433 0.043
Cu 0.149 0.570 0.942
Cu 0.700 0.134 0.046
Cu 0.349 0.436 0.045
Cu 0.659 0.566 0.936
Ag 0.210 0.118 0.048
Ag 0.447 0.232 0.939
Ag 0.303 0.881 0.949
Ag 0.945 0.231 0.937
Ag 0.046 0.771 0.051
I 0.090 0.785 0.851
I 0.919 0.961 0.366
I 0.893 0.219 0.137
I 0.075 0.037 0.623
I 0.754 0.105 0.863
I 0.593 0.296 0.374
I 0.562 0.539 0.113
I 0.746 0.371 0.631
I 0.437 0.473 0.866
I 0.253 0.623 0.365
I 0.234 0.883 0.145
I 0.410 0.702 0.622
I 0.606 0.785 0.863
I 0.419 0.965 0.382
I 0.416 0.222 0.139
I 0.579 0.038 0.617
I 0.255 0.121 0.848
I 0.090 0.290 0.382
I 0.060 0.528 0.122
I 0.246 0.374 0.617
I 0.945 0.470 0.863
I 0.765 0.615 0.381
I 0.735 0.901 0.114
I 0.913 0.708 0.612
Na has 6 I at 3.04–3.44 Å; Zn has 4 I at 2.60–2.68 Å; Cu has 4 I at 2.58–2.75 Å; Ag has 4 I at 2.79–2.95 Å.
By those neighbours, no two Na share an anion; the Zn polyhedra share corners and edges with one another and form chains; the Cu polyhedra share corners and edges with one another and form sheets; the Ag polyhedra share corners and edges with one another and form chains. All the bonds between cations and anions together form sheets.
Volume 32.94 Å³/atom. Energy +13.4 meV/atom above DFT's lowest, where the learned potential had +18.9 above its own lowest of these.
On the final k-mesh, 3×2×2, the largest force is 0.031 eV/Å.
The gap is 1.50 eV, and direct.
The valence top lies at k = (0.000, 0.000, 0.000) in the calculated cell's axes, and is 57% Cu d, 37% I p and 4% Ag d. Its inverse masses along x, y and z are 0.72, 1.57 and 0.05 per electron mass.
The conduction bottom lies at k = (0.000, 0.000, 0.000) in the calculated cell's axes, and is 40% Zn s, 25% I s, 18% I p, 4% I d and 3% Ag s. Its inverse masses along x, y and z are 3.38, 4.53 and 2.82 per electron mass.
The relaxation and the bands in r²SCAN+rVV10 took 105.38 CPU core-hours.
In our DFT code, on that code's own k-mesh, r²SCAN without rVV10 gives a gap of 1.55 eV and the hybrid with 21.5% exact exchange 3.11 eV. That share is 1/ε∞, with ε∞ = 4.65 from r²SCAN's linear response for F1-1, since this one's own ε∞ wasn't calculated. Adding the shift gives 3.07 eV.

S2426-a, an ordered state of polymorph S2426, has 42 atoms in the cell that was calculated.
Relaxed:
P1; a 4.292, b 10.597, c 30.855, α 98.2, β 92.1, γ 90.6
Na 0.308 0.814 0.481
Zn 0.708 0.608 0.003
Zn 0.775 0.457 0.353
Zn 0.801 0.835 0.325
Zn 0.332 0.312 0.652
Zn 0.735 0.245 0.018
Zn 0.372 0.704 0.704
Cu 0.830 0.737 0.571
Cu 0.210 0.139 0.824
Cu 0.732 0.865 0.192
Cu 0.802 0.195 0.529
Cu 0.216 0.798 0.906
Cu 0.653 0.180 0.152
Ag 0.211 0.033 0.184
Ag 0.710 0.780 0.848
Ag 0.305 0.454 0.468
Ag 0.916 0.076 0.740
Ag 0.252 0.465 0.160
I 0.238 0.717 0.195
I 0.706 0.383 0.956
I 0.322 0.608 0.551
I 0.291 0.207 0.483
I 0.732 0.954 0.118
I 0.708 0.802 0.961
I 0.820 0.349 0.603
I 0.782 0.999 0.270
I 0.339 0.085 0.671
I 0.202 0.594 0.851
I 0.783 0.596 0.290
I 0.272 0.309 0.351
I 0.701 0.256 0.807
I 0.797 0.594 0.431
I 0.345 0.475 0.723
I 0.230 0.101 0.019
I 0.861 0.752 0.657
I 0.447 0.880 0.771
I 0.223 0.636 0.055
I 0.072 0.021 0.887
I 0.825 0.951 0.541
I 0.749 0.358 0.103
I 0.374 0.287 0.219
I 0.314 0.888 0.377
Na has 6 I at 3.05–3.40 Å; Zn has 4 I at 2.55–2.72 Å; Cu has 3 or 4 I at 2.51–2.82 Å; Ag has 4 or 5 I at 2.72–3.46 Å (uncounted ones from 3.41).
By those neighbours, the Na polyhedra share edges with one another and form chains; the Zn polyhedra share corners with one another and form chains; the Cu polyhedra share corners with one another and form chains; the Ag polyhedra share corners and edges with one another and form chains. All the bonds between cations and anions together form a three-dimensional network.
Volume 33.05 Å³/atom. Energy +42.6 meV/atom above DFT's lowest, where the learned potential had +52.1 above its own lowest of these.
On the final k-mesh, 6×2×1, the largest force is 0.030 eV/Å.
The gap is 1.01 eV, and the smallest direct one 1.05 eV.
The valence top lies at k = (0.000, 0.500, 0.000) in the calculated cell's axes, and is 59% Cu d, 34% I p and 3% Ag d. Its inverse masses along x, y and z are 1.36, 0.23 and 0.01 per electron mass.
The conduction bottom lies at k = (0.000, 0.000, 0.000) in the calculated cell's axes, and is 38% Zn s, 20% I p, 20% I s, 6% Cu d and 5% Ag s. Its inverse masses along x, y and z are 3.83, 2.57 and 0.80 per electron mass.
The relaxation and the bands in r²SCAN+rVV10 took 93.7 CPU core-hours.
In our DFT code, on that code's own k-mesh, r²SCAN without rVV10 gives a gap of 1.05 eV and the hybrid with 21.5% exact exchange 2.55 eV. That share is 1/ε∞, with ε∞ = 4.65 from r²SCAN's linear response for F1-1, since this one's own ε∞ wasn't calculated. Adding the shift gives 2.51 eV.

S2426-b, an ordered state of polymorph S2426, has 42 atoms in the cell that was calculated.
Relaxed:
P1; a 4.274, b 10.393, c 31.235, α 98.3, β 92.2, γ 91.1
Na 0.930 0.017 0.471
Zn 0.290 0.382 0.001
Zn 0.374 0.862 0.360
Zn 0.374 0.465 0.331
Zn 0.474 0.379 0.647
Zn 0.282 0.780 0.028
Zn 0.460 0.029 0.699
Cu 0.922 0.874 0.564
Cu 0.675 0.700 0.819
Cu 0.339 0.321 0.199
Cu 0.944 0.388 0.522
Cu 0.717 0.110 0.900
Cu 0.327 0.971 0.181
Ag 0.198 0.565 0.475
Ag 0.833 0.155 0.197
Ag 0.195 0.078 0.844
Ag 0.918 0.688 0.735
Ag 0.797 0.569 0.122
I 0.844 0.474 0.200
I 0.267 0.586 0.964
I 0.417 0.999 0.549
I 0.416 0.295 0.477
I 0.313 0.146 0.130
I 0.258 0.157 0.955
I 0.956 0.301 0.598
I 0.359 0.250 0.277
I 0.455 0.625 0.667
I 0.708 0.271 0.846
I 0.369 0.678 0.296
I 0.885 0.019 0.361
I 0.170 0.565 0.802
I 0.421 0.787 0.436
I 0.508 0.279 0.719
I 0.787 0.925 0.022
I 0.943 0.944 0.652
I 0.417 0.913 0.767
I 0.801 0.364 0.052
I 0.840 0.867 0.884
I 0.774 0.633 0.541
I 0.305 0.738 0.109
I 0.835 0.898 0.219
I 0.893 0.455 0.383
Na has 7 I at 3.18–3.65 Å; Zn has 4 I at 2.55–2.71 Å; Cu has 3 or 4 I at 2.54–3.05 Å (uncounted ones from 3.12); Ag has 4 to 6 I at 2.75–3.44 Å.
By those neighbours, the Na polyhedra share faces with one another and form chains; the Zn polyhedra share corners with one another and form chains; the Cu polyhedra share corners with one another and form chains; the Ag polyhedra share corners and edges with one another and form chains. All the bonds between cations and anions together form a three-dimensional network.
Volume 32.66 Å³/atom. Energy +39.7 meV/atom above DFT's lowest, where the learned potential had +49.5 above its own lowest of these.
On the final k-mesh, 6×3×1, the largest force is 0.038 eV/Å.
The gap is 1.04 eV, and the smallest direct one 1.08 eV.
The valence top lies at k = (0.000, 0.333, 0.000) in the calculated cell's axes, and is 59% Cu d, 34% I p and 3% Ag d. Its inverse masses along x, y and z are 1.44, 0.16 and 0.00 per electron mass.
The conduction bottom lies at k = (0.000, 0.000, 0.000) in the calculated cell's axes, and is 34% Zn s, 23% I s, 20% I p, 6% Ag s and 4% Cu d. Its inverse masses along x, y and z are 4.21, 2.65 and 1.00 per electron mass.
The relaxation and the bands in r²SCAN+rVV10 took 147.52 CPU core-hours.
In our DFT code, on that code's own k-mesh, r²SCAN without rVV10 gives a gap of 1.07 eV and the hybrid with 21.5% exact exchange 2.53 eV. That share is 1/ε∞, with ε∞ = 4.65 from r²SCAN's linear response for F1-1, since this one's own ε∞ wasn't calculated. Adding the shift gives 2.50 eV.

S764, an ordered state, has 42 atoms in the cell that was calculated.
Its relaxation, from the learned potential's structure, with the volume in Å³/atom, the pressure in GPa, the largest force in eV/Å and the energy in meV/atom above the last step's:
32.632 +0.01 0.144 +1.02
33.289 -0.40 0.144 +1.30
32.840 +0.07 0.019 -0.03
32.955 -0.06 0.020 0.00
Relaxed:
P1; a 10.245, b 11.273, c 13.550, α 80.5, β 88.1, γ 63.9
Na 0.828 0.389 0.090
Zn 0.448 0.778 0.210
Zn 0.546 0.732 0.756
Zn 0.118 0.447 0.545
Zn 0.230 0.402 0.092
Zn 0.788 0.106 0.875
Zn 0.881 0.060 0.430
Cu 0.204 0.775 0.960
Cu 0.969 0.400 0.842
Cu 0.860 0.451 0.302
Cu 0.633 0.057 0.181
Cu 0.532 0.113 0.626
Cu 0.302 0.727 0.510
Ag 0.405 0.051 0.929
Ag 0.064 0.733 0.265
Ag 0.279 0.119 0.374
Ag 0.729 0.391 0.602
Ag 0.941 0.784 0.703
I 0.525 0.192 0.796
I 0.936 0.845 0.899
I 0.310 0.902 0.828
I 0.659 0.857 0.625
I 0.742 0.591 0.899
I 0.467 0.581 0.669
I 0.113 0.503 0.725
I 0.925 0.225 0.763
I 0.186 0.866 0.129
I 0.595 0.517 0.238
I 0.985 0.563 0.168
I 0.352 0.521 0.973
I 0.411 0.249 0.244
I 0.146 0.254 0.001
I 0.762 0.165 0.055
I 0.590 0.888 0.095
I 0.854 0.531 0.470
I 0.261 0.185 0.568
I 0.645 0.235 0.497
I 0.992 0.192 0.301
I 0.076 0.917 0.574
I 0.803 0.913 0.339
I 0.435 0.838 0.390
I 0.256 0.558 0.426
Na has 6 I at 3.01–3.32 Å; Zn has 4 I at 2.56–2.67 Å; Cu has 4 I at 2.56–2.66 Å; Ag has 4 I at 2.80–2.90 Å.
By those neighbours, no two Na share an anion; no two Zn share an anion; no two Cu share an anion; no two Ag share an anion. All the bonds between cations and anions together form a three-dimensional network.

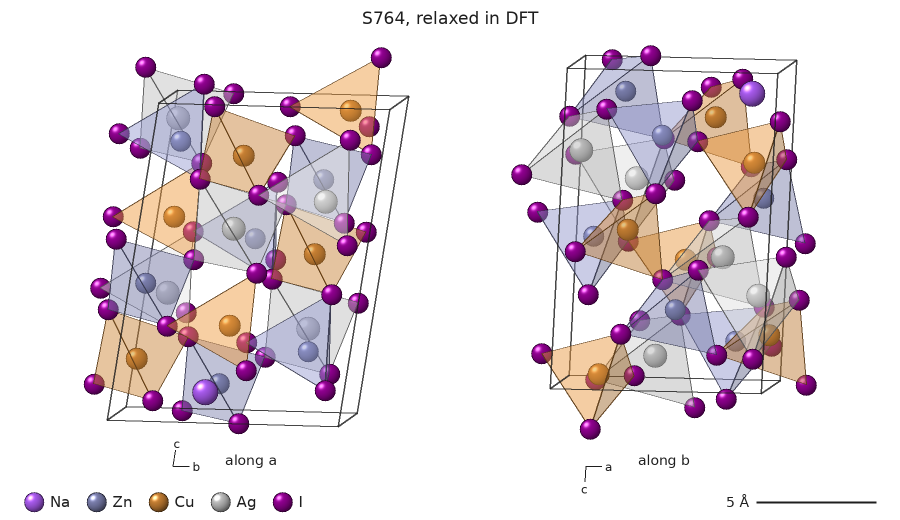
S764, relaxed in DFT, seen along a (left) and along b (right), with its conventional cell outlined. Polyhedra are drawn round Zn, Cu and Ag, and the bonds of Na are left out.

Volume 32.96 Å³/atom. Energy +1.6 meV/atom above DFT's lowest, where the learned potential had +2.8 above its own lowest of these.
On the final k-mesh, 3×3×2, the largest force is 0.013 eV/Å.
The gap is 2.19 eV, and direct.
The valence top lies at k = (0.000, 0.000, 0.000) in the calculated cell's axes, and is 55% Cu d, 38% I p and 5% Ag d. Its inverse masses along x, y and z are 1.55, 0.56 and 0.79 per electron mass.
The conduction bottom lies at k = (0.000, 0.000, 0.000) in the calculated cell's axes, and is 34% I s, 28% Zn s, 16% I p, 10% Ag s and 6% Cu s. Its inverse masses along x, y and z are 3.88, 4.04 and 4.02 per electron mass.
The relaxation and the bands in r²SCAN+rVV10 took 5880 s on 60 CPU cores (Intel(R) Xeon(R) Processor).
In our DFT code, on that code's own k-mesh, r²SCAN without rVV10 gives a gap of 2.24 eV and the hybrid with 21.5% exact exchange 3.83 eV. That share is 1/ε∞, with ε∞ = 4.65 from r²SCAN's linear response for F1-1, since this one's own ε∞ wasn't calculated. Adding the shift gives 3.78 eV.
The density of states per eV and atom, smeared by 0.1 eV, against the energy in eV from the valence top. An orbital's share counts only what lies in the atoms' spheres. Energies with no states are left out. Columns: total, Cu s, Cu d, Zn s, Zn d, Ag s, Ag d, I p, I d.
-7.4: 0.41 0.00 0.00 0.00 0.38 0.00 0.00 0.01 0.00
-7.2: 4.12 0.00 0.00 0.00 3.84 0.00 0.00 0.07 0.00
-7.0: 2.53 0.00 0.00 0.00 2.39 0.00 0.00 0.03 0.00
-6.8: 0.07 0.00 0.00 0.00 0.06 0.00 0.00 0.00 0.00
-5.6: 0.14 0.00 0.00 0.02 0.00 0.00 0.00 0.04 0.00
-5.4: 0.78 0.01 0.01 0.13 0.00 0.00 0.02 0.24 0.00
-5.2: 0.49 0.01 0.00 0.08 0.00 0.00 0.01 0.15 0.00
-5.0: 0.02 0.00 0.00 0.00 0.00 0.00 0.00 0.01 0.00
-4.8: 0.13 0.01 0.00 0.00 0.00 0.00 0.02 0.04 0.00
-4.6: 0.73 0.05 0.00 0.00 0.01 0.00 0.10 0.23 0.00
-4.4: 0.75 0.03 0.01 0.00 0.01 0.01 0.13 0.23 0.00
-4.2: 1.37 0.01 0.02 0.00 0.01 0.01 0.41 0.37 0.00
-4.0: 1.78 0.01 0.03 0.00 0.01 0.01 0.67 0.42 0.00
-3.8: 1.52 0.01 0.03 0.00 0.01 0.01 0.58 0.35 0.00
-3.6: 1.32 0.01 0.03 0.00 0.01 0.01 0.51 0.29 0.00
-3.4: 1.31 0.01 0.05 0.00 0.01 0.00 0.47 0.31 0.00
-3.2: 1.27 0.01 0.09 0.00 0.02 0.00 0.31 0.37 0.00
-3.0: 1.32 0.01 0.12 0.00 0.02 0.00 0.27 0.42 0.00
-2.8: 1.25 0.00 0.13 0.00 0.02 0.00 0.21 0.42 0.00
-2.6: 1.27 0.00 0.15 0.00 0.02 0.00 0.17 0.45 0.00
-2.4: 1.51 0.00 0.23 0.00 0.02 0.00 0.18 0.53 0.00
-2.2: 1.32 0.00 0.23 0.00 0.02 0.00 0.15 0.46 0.00
-2.0: 1.07 0.00 0.18 0.00 0.01 0.00 0.14 0.36 0.00
-1.8: 1.24 0.00 0.25 0.00 0.01 0.00 0.21 0.37 0.00
-1.6: 1.37 0.00 0.25 0.00 0.01 0.00 0.23 0.44 0.00
-1.4: 0.99 0.00 0.13 0.00 0.01 0.00 0.17 0.35 0.00
-1.2: 0.25 0.00 0.09 0.00 0.00 0.00 0.03 0.07 0.00
-1.0: 0.96 0.00 0.73 0.00 0.00 0.00 0.02 0.08 0.00
-0.8: 1.46 0.00 1.06 0.00 0.00 0.00 0.03 0.15 0.00
-0.6: 1.39 0.00 0.93 0.00 0.00 0.00 0.02 0.19 0.01
-0.4: 1.86 0.00 1.14 0.00 0.01 0.00 0.03 0.32 0.01
-0.2: 1.15 0.00 0.64 0.00 0.01 0.00 0.03 0.24 0.00
0.0: 0.21 0.00 0.11 0.00 0.00 0.00 0.01 0.05 0.00
2.2: 0.01 0.00 0.00 0.00 0.00 0.00 0.00 0.00 0.00
2.6: 0.04 0.00 0.00 0.01 0.00 0.00 0.00 0.01 0.00
2.8: 0.24 0.00 0.00 0.05 0.00 0.00 0.00 0.04 0.01
3.0: 0.57 0.00 0.01 0.14 0.00 0.01 0.00 0.10 0.03
3.2: 0.50 0.00 0.01 0.12 0.00 0.00 0.00 0.09 0.02
3.4: 0.19 0.00 0.00 0.02 0.00 0.01 0.00 0.03 0.01
3.6: 0.38 0.01 0.00 0.01 0.00 0.03 0.00 0.04 0.02
3.8: 0.71 0.04 0.01 0.02 0.00 0.05 0.00 0.08 0.04
4.0: 0.58 0.06 0.00 0.01 0.00 0.02 0.00 0.06 0.04
4.2: 0.47 0.06 0.00 0.00 0.00 0.01 0.00 0.04 0.03
4.4: 0.41 0.04 0.00 0.00 0.00 0.00 0.00 0.03 0.03
4.6: 0.53 0.02 0.01 0.00 0.00 0.00 0.01 0.04 0.04
4.8: 0.76 0.02 0.01 0.01 0.01 0.01 0.01 0.06 0.06
5.0: 0.72 0.02 0.01 0.01 0.01 0.01 0.01 0.06 0.06
5.2: 0.72 0.02 0.01 0.01 0.01 0.01 0.01 0.06 0.06
5.4: 0.75 0.02 0.01 0.01 0.01 0.01 0.01 0.07 0.06
5.6: 0.68 0.02 0.01 0.00 0.00 0.01 0.00 0.06 0.06
5.8: 0.77 0.01 0.01 0.00 0.00 0.00 0.01 0.06 0.07
6.0: 0.73 0.01 0.01 0.00 0.00 0.00 0.00 0.05 0.07

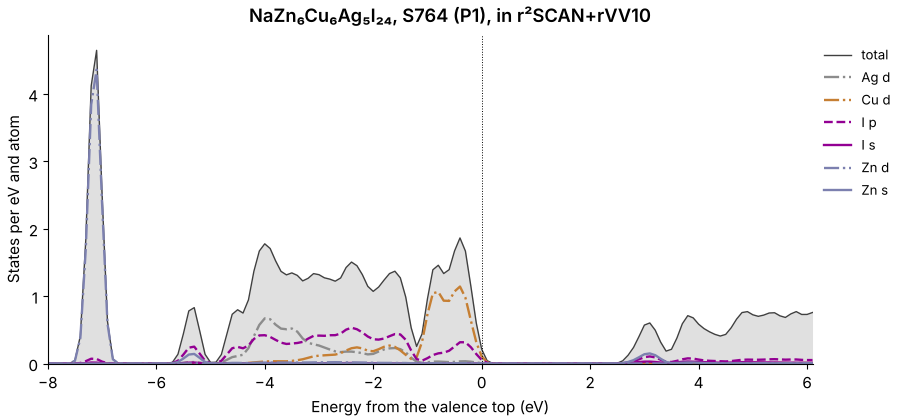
Density of states of S764, smeared by 0.1 eV. The gap on the k-mesh is 2.19 eV. The valence top has most weight on Cu d, and the conduction bottom on I s. No bands along a path were calculated for this cell of 42 atoms.

S875, an ordered state, has 42 atoms in the cell that was calculated.
Its relaxation, from the learned potential's structure, with the volume in Å³/atom, the pressure in GPa, the largest force in eV/Å and the energy in meV/atom above the last step's:
32.504 0.00 0.150 +0.98
33.158 -0.41 0.149 +1.33
32.697 +0.11 0.035 0.00
32.922 -0.12 0.030 +0.14
32.825 -0.10 0.017 +0.02
32.605 0.00 0.025 0.00
Relaxed:
P1; a 10.244, b 11.271, c 13.338, α 81.1, β 88.1, γ 64.3
Na 0.803 0.261 0.199
Zn 0.957 0.885 0.861
Zn 0.529 0.594 0.642
Zn 0.621 0.575 0.182
Zn 0.185 0.268 0.969
Zn 0.290 0.212 0.528
Zn 0.862 0.914 0.303
Cu 0.884 0.544 0.443
Cu 0.777 0.594 0.893
Cu 0.014 0.607 0.129
Cu 0.558 0.207 0.775
Cu 0.207 0.872 0.104
Cu 0.118 0.922 0.569
Ag 0.351 0.934 0.806
Ag 0.138 0.541 0.699
Ag 0.444 0.261 0.220
Ag 0.690 0.256 0.475
Ag 0.466 0.873 0.367
I 0.469 0.827 0.164
I 0.226 0.790 0.931
I 0.831 0.757 0.981
I 0.642 0.483 0.013
I 0.609 0.744 0.733
I 0.997 0.409 0.820
I 0.422 0.464 0.772
I 0.769 0.424 0.571
I 0.153 0.473 0.500
I 0.890 0.488 0.258
I 0.506 0.444 0.312
I 0.288 0.150 0.348
I 0.245 0.431 0.058
I 0.690 0.063 0.149
I 0.079 0.129 0.091
I 0.431 0.098 0.906
I 0.816 0.139 0.845
I 0.554 0.127 0.603
I 0.150 0.103 0.647
I 0.969 0.820 0.678
I 0.945 0.062 0.400
I 0.335 0.738 0.496
I 0.749 0.799 0.441
I 0.100 0.742 0.232
Na has 6 I at 3.01–3.31 Å; Zn has 4 I at 2.55–2.68 Å; Cu has 4 I at 2.56–2.73 Å; Ag has 4 I at 2.79–2.86 Å.
By those neighbours, no two Na share an anion; no two Zn share an anion; the Cu polyhedra share corners with one another and form isolated groups; the Ag polyhedra share corners with one another and form isolated groups. All the bonds between cations and anions together form a three-dimensional network.

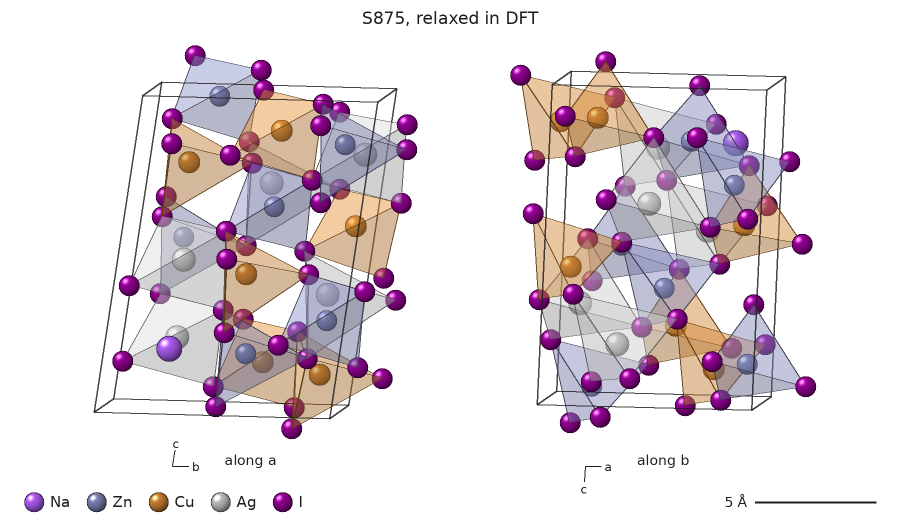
S875, relaxed in DFT, seen along a (left) and along b (right), with its conventional cell outlined. Polyhedra are drawn round Zn, Cu and Ag, and the bonds of Na are left out.

Volume 32.60 Å³/atom. Energy +2.2 meV/atom above DFT's lowest, where the learned potential had +3.6 above its own lowest of these.
On the final k-mesh, 3×3×2, the largest force is 0.017 eV/Å.
The gap is 2.18 eV, and direct.
The valence top lies at k = (0.000, 0.000, 0.000) in the calculated cell's axes, and is 58% Cu d, 36% I p and 4% Ag d. Its inverse masses along x, y and z are 1.01, 0.34 and 0.99 per electron mass.
The conduction bottom lies at k = (0.000, 0.000, 0.000) in the calculated cell's axes, and is 34% I s, 28% Zn s, 17% I p, 9% Ag s and 7% Cu s. Its inverse masses along x, y and z are 3.87, 4.02 and 3.87 per electron mass.
The relaxation and the bands in r²SCAN+rVV10 took 97 CPU core-hours.
In our DFT code, on that code's own k-mesh, r²SCAN without rVV10 gives a gap of 2.24 eV and the hybrid with 21.5% exact exchange 3.84 eV. That share is 1/ε∞, with ε∞ = 4.65 from r²SCAN's linear response for F1-1, since this one's own ε∞ wasn't calculated. Adding the shift gives 3.79 eV.
The density of states per eV and atom, smeared by 0.1 eV, against the energy in eV from the valence top. An orbital's share counts only what lies in the atoms' spheres. Energies with no states are left out. Columns: total, Cu s, Cu d, Zn s, Zn d, Ag d, I p, I d.
-7.6: 0.04 0.00 0.00 0.00 0.04 0.00 0.00 0.00
-7.4: 1.32 0.00 0.00 0.00 1.23 0.00 0.03 0.00
-7.2: 3.74 0.00 0.00 0.00 3.50 0.00 0.06 0.00
-7.0: 1.87 0.00 0.00 0.00 1.76 0.00 0.02 0.00
-6.8: 0.18 0.00 0.00 0.00 0.17 0.00 0.00 0.00
-5.8: 0.01 0.00 0.00 0.00 0.00 0.00 0.00 0.00
-5.6: 0.29 0.00 0.00 0.05 0.00 0.01 0.09 0.00
-5.4: 0.73 0.01 0.01 0.13 0.00 0.02 0.22 0.00
-5.2: 0.38 0.01 0.00 0.06 0.00 0.01 0.11 0.00
-5.0: 0.03 0.00 0.00 0.00 0.00 0.00 0.01 0.00
-4.8: 0.30 0.03 0.00 0.00 0.00 0.03 0.10 0.00
-4.6: 0.70 0.05 0.01 0.00 0.01 0.09 0.22 0.00
-4.4: 0.97 0.02 0.01 0.00 0.01 0.23 0.27 0.00
-4.2: 1.54 0.01 0.02 0.00 0.01 0.50 0.39 0.00
-4.0: 1.62 0.01 0.03 0.00 0.01 0.61 0.38 0.00
-3.8: 1.43 0.01 0.03 0.00 0.01 0.53 0.34 0.00
-3.6: 1.43 0.01 0.04 0.00 0.01 0.56 0.31 0.00
-3.4: 1.26 0.01 0.06 0.00 0.01 0.44 0.30 0.00
-3.2: 1.32 0.01 0.10 0.00 0.02 0.32 0.39 0.00
-3.0: 1.34 0.01 0.13 0.00 0.02 0.25 0.43 0.00
-2.8: 1.22 0.00 0.13 0.00 0.02 0.18 0.42 0.00
-2.6: 1.26 0.00 0.15 0.00 0.02 0.16 0.45 0.00
-2.4: 1.35 0.00 0.19 0.00 0.02 0.15 0.49 0.00
-2.2: 1.22 0.00 0.18 0.00 0.02 0.14 0.44 0.00
-2.0: 1.00 0.00 0.15 0.00 0.01 0.13 0.35 0.00
-1.8: 1.09 0.00 0.19 0.00 0.01 0.18 0.34 0.00
-1.6: 1.23 0.00 0.22 0.00 0.01 0.21 0.40 0.00
-1.4: 1.01 0.00 0.20 0.00 0.01 0.16 0.33 0.00
-1.2: 0.61 0.00 0.27 0.00 0.00 0.06 0.14 0.00
-1.0: 1.30 0.00 0.96 0.00 0.00 0.03 0.12 0.00
-0.8: 1.38 0.00 0.98 0.00 0.00 0.03 0.16 0.00
-0.6: 1.41 0.00 0.93 0.00 0.00 0.02 0.20 0.01
-0.4: 1.50 0.00 0.92 0.00 0.01 0.03 0.26 0.01
-0.2: 1.06 0.00 0.60 0.00 0.01 0.02 0.22 0.00
0.0: 0.25 0.00 0.13 0.00 0.00 0.01 0.06 0.00
0.2: 0.01 0.00 0.00 0.00 0.00 0.00 0.00 0.00
2.2: 0.01 0.00 0.00 0.00 0.00 0.00 0.00 0.00
2.6: 0.06 0.00 0.00 0.01 0.00 0.00 0.01 0.00
2.8: 0.31 0.00 0.01 0.07 0.00 0.00 0.05 0.01
3.0: 0.51 0.00 0.01 0.13 0.00 0.00 0.09 0.02
3.2: 0.44 0.00 0.01 0.11 0.00 0.00 0.08 0.02
3.4: 0.23 0.01 0.00 0.03 0.00 0.00 0.03 0.01
3.6: 0.45 0.02 0.00 0.01 0.00 0.00 0.05 0.02
3.8: 0.66 0.04 0.01 0.01 0.00 0.00 0.07 0.04
4.0: 0.60 0.06 0.01 0.01 0.00 0.00 0.06 0.04
4.2: 0.49 0.06 0.00 0.01 0.00 0.00 0.05 0.03
4.4: 0.46 0.03 0.01 0.00 0.00 0.00 0.04 0.03
4.6: 0.60 0.02 0.01 0.01 0.00 0.01 0.05 0.04
4.8: 0.73 0.02 0.01 0.01 0.01 0.01 0.06 0.06
5.0: 0.71 0.02 0.01 0.01 0.01 0.01 0.06 0.06
5.2: 0.75 0.02 0.01 0.01 0.01 0.01 0.06 0.06
5.4: 0.73 0.02 0.01 0.01 0.01 0.01 0.06 0.06
5.6: 0.66 0.01 0.01 0.00 0.00 0.00 0.06 0.06
5.8: 0.75 0.01 0.01 0.00 0.00 0.01 0.06 0.07
6.0: 0.73 0.01 0.01 0.00 0.00 0.00 0.05 0.07

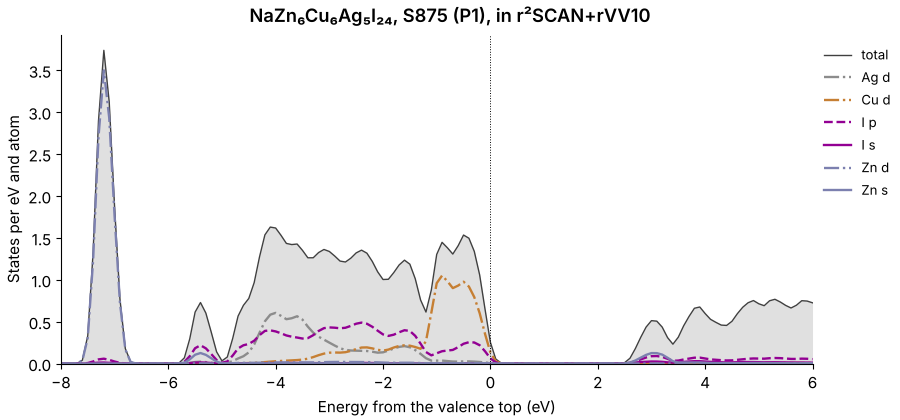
Density of states of S875, smeared by 0.1 eV. The gap on the k-mesh is 2.18 eV. The valence top has most weight on Cu d, and the conduction bottom on I s. No bands along a path were calculated for this cell of 42 atoms.

S892, an ordered state, has 42 atoms in the cell that was calculated.
Its relaxation, from the learned potential's structure, with the volume in Å³/atom, the pressure in GPa, the largest force in eV/Å and the energy in meV/atom above the last step's:
32.691 +0.05 0.148 +1.21
33.349 -0.37 0.146 +1.28
32.974 -0.02 0.014 0.00
Relaxed:
P1; a 8.864, b 10.190, c 15.969, α 106.2, β 90.4, γ 90.4
Na 0.713 0.420 0.082
Zn 0.233 0.020 0.822
Zn 0.762 0.400 0.767
Zn 0.228 0.679 0.156
Zn 0.751 0.062 0.100
Zn 0.229 0.343 0.488
Zn 0.753 0.744 0.441
Cu 0.994 0.733 0.930
Cu 0.008 0.335 0.976
Cu 0.993 0.397 0.266
Cu 0.990 0.011 0.323
Cu 0.994 0.066 0.600
Cu 0.996 0.680 0.657
Ag 0.496 0.073 0.604
Ag 0.489 0.006 0.318
Ag 0.492 0.739 0.926
Ag 0.489 0.671 0.652
Ag 0.484 0.392 0.266
I 0.228 0.225 0.614
I 0.762 0.270 0.886
I 0.499 0.518 0.775
I 0.493 0.951 0.743
I 0.764 0.226 0.609
I 0.252 0.279 0.893
I 0.003 0.555 0.778
I 0.993 0.604 0.050
I 0.226 0.893 0.946
I 0.757 0.934 0.221
I 0.498 0.193 0.105
I 0.476 0.624 0.069
I 0.762 0.891 0.943
I 0.220 0.946 0.219
I 0.991 0.225 0.111
I 0.989 0.274 0.388
I 0.225 0.558 0.281
I 0.760 0.607 0.556
I 0.492 0.859 0.445
I 0.491 0.287 0.411
I 0.756 0.556 0.284
I 0.224 0.610 0.551
I 0.997 0.891 0.446
I 0.993 0.943 0.722
Na has 6 I at 3.01–3.29 Å; Zn has 4 I at 2.57–2.69 Å; Cu has 4 I at 2.53–2.69 Å; Ag has 4 I at 2.81–2.89 Å.
By those neighbours, no two Na share an anion; no two Zn share an anion; the Cu polyhedra share corners with one another and form chains; the Ag polyhedra share corners with one another and form isolated groups. All the bonds between cations and anions together form a three-dimensional network.

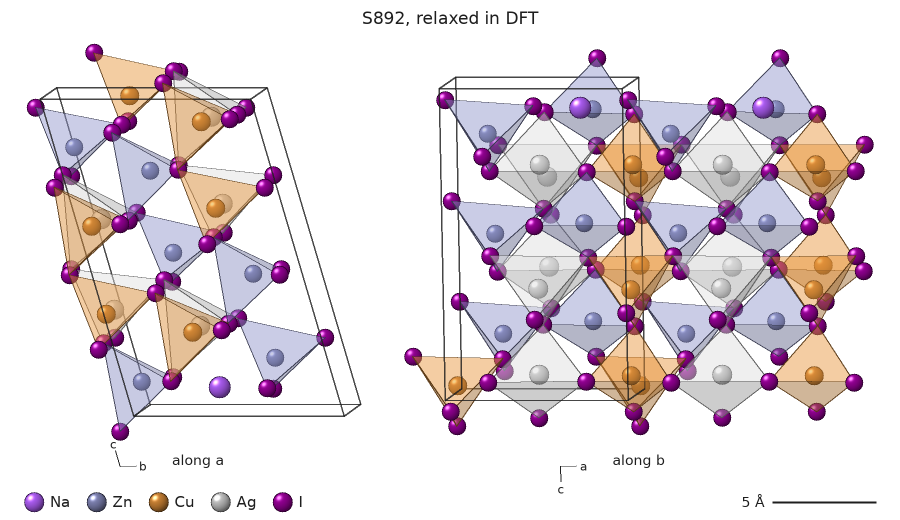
S892, relaxed in DFT, seen along a (left) and along b (right), with its conventional cell outlined. Polyhedra are drawn round Zn, Cu and Ag, and the bonds of Na are left out.

Volume 32.97 Å³/atom. Energy +2.5 meV/atom above DFT's lowest, where the learned potential had +3.9 above its own lowest of these.
On the final k-mesh, 3×3×2, the largest force is 0.019 eV/Å.
The gap is 2.21 eV, and direct.
The valence top lies at k = (0.000, 0.000, 0.000) in the calculated cell's axes, and is 58% Cu d, 35% I p and 4% Ag d. Its inverse masses along x, y and z are 0.74, 0.84 and 0.67 per electron mass.
The conduction bottom lies at k = (0.000, 0.000, 0.000) in the calculated cell's axes, and is 34% I s, 28% Zn s, 19% I p, 9% Cu s and 7% Ag s. Its inverse masses along x, y and z are 3.84, 3.70 and 3.76 per electron mass.
The relaxation and the bands in r²SCAN+rVV10 took 2835 s on 60 CPU cores (Intel(R) Xeon(R) Processor).
In our DFT code, on that code's own k-mesh, r²SCAN without rVV10 gives a gap of 2.27 eV and the hybrid with 21.5% exact exchange 3.89 eV. That share is 1/ε∞, with ε∞ = 4.65 from r²SCAN's linear response for F1-1, since this one's own ε∞ wasn't calculated. Adding the shift gives 3.83 eV.
The density of states per eV and atom, smeared by 0.1 eV, against the energy in eV from the valence top. An orbital's share counts only what lies in the atoms' spheres. Energies with no states are left out. Columns: total, Cu s, Cu d, Zn s, Zn d, Ag d, I p, I d.
-7.6: 0.04 0.00 0.00 0.00 0.03 0.00 0.00 0.00
-7.4: 1.45 0.00 0.00 0.00 1.35 0.00 0.03 0.00
-7.2: 3.74 0.00 0.00 0.00 3.51 0.00 0.06 0.00
-7.0: 1.73 0.00 0.00 0.00 1.63 0.00 0.02 0.00
-6.8: 0.19 0.00 0.00 0.00 0.18 0.00 0.00 0.00
-5.8: 0.01 0.00 0.00 0.00 0.00 0.00 0.00 0.00
-5.6: 0.25 0.00 0.00 0.04 0.00 0.01 0.07 0.00
-5.4: 0.73 0.01 0.01 0.13 0.00 0.02 0.22 0.00
-5.2: 0.40 0.01 0.00 0.07 0.00 0.01 0.12 0.00
-5.0: 0.10 0.01 0.00 0.01 0.00 0.00 0.03 0.00
-4.8: 0.50 0.05 0.00 0.00 0.01 0.03 0.17 0.00
-4.6: 0.47 0.04 0.01 0.00 0.01 0.05 0.15 0.00
-4.4: 0.68 0.02 0.01 0.00 0.01 0.15 0.19 0.00
-4.2: 1.36 0.01 0.02 0.00 0.01 0.42 0.35 0.00
-4.0: 1.79 0.01 0.03 0.00 0.02 0.66 0.43 0.00
-3.8: 1.54 0.01 0.04 0.00 0.01 0.55 0.37 0.00
-3.6: 1.37 0.01 0.05 0.01 0.01 0.49 0.33 0.00
-3.4: 1.40 0.00 0.08 0.00 0.01 0.48 0.34 0.00
-3.2: 1.50 0.01 0.12 0.00 0.02 0.40 0.42 0.00
-3.0: 1.48 0.00 0.15 0.00 0.02 0.32 0.45 0.00
-2.8: 1.23 0.00 0.14 0.00 0.02 0.20 0.41 0.00
-2.6: 1.16 0.00 0.15 0.00 0.02 0.13 0.42 0.00
-2.4: 1.22 0.00 0.16 0.00 0.02 0.12 0.45 0.00
-2.2: 1.23 0.00 0.17 0.00 0.02 0.14 0.44 0.00
-2.0: 0.91 0.00 0.13 0.00 0.01 0.13 0.31 0.00
-1.8: 0.97 0.00 0.16 0.00 0.01 0.15 0.32 0.00
-1.6: 1.11 0.00 0.19 0.00 0.01 0.18 0.37 0.00
-1.4: 1.01 0.00 0.24 0.00 0.01 0.17 0.30 0.00
-1.2: 1.27 0.00 0.64 0.00 0.00 0.13 0.23 0.00
-1.0: 1.62 0.00 1.12 0.00 0.00 0.07 0.18 0.01
-0.8: 1.13 0.00 0.76 0.00 0.00 0.03 0.15 0.00
-0.6: 1.29 0.00 0.82 0.00 0.00 0.02 0.20 0.00
-0.4: 1.34 0.00 0.80 0.00 0.00 0.02 0.24 0.00
-0.2: 0.95 0.00 0.53 0.00 0.00 0.02 0.20 0.00
0.0: 0.24 0.00 0.12 0.00 0.00 0.01 0.06 0.00
0.2: 0.01 0.00 0.00 0.00 0.00 0.00 0.00 0.00
2.2: 0.01 0.00 0.00 0.00 0.00 0.00 0.00 0.00
2.4: 0.01 0.00 0.00 0.00 0.00 0.00 0.00 0.00
2.6: 0.10 0.00 0.00 0.02 0.00 0.00 0.02 0.00
2.8: 0.32 0.00 0.01 0.08 0.00 0.00 0.05 0.01
3.0: 0.56 0.00 0.01 0.14 0.00 0.00 0.10 0.02
3.2: 0.45 0.01 0.01 0.10 0.00 0.00 0.08 0.02
3.4: 0.27 0.01 0.00 0.03 0.00 0.00 0.03 0.01
3.6: 0.30 0.01 0.00 0.01 0.00 0.00 0.03 0.02
3.8: 0.55 0.03 0.00 0.01 0.00 0.00 0.06 0.03
4.0: 0.54 0.05 0.00 0.00 0.00 0.00 0.05 0.03
4.2: 0.59 0.07 0.01 0.00 0.00 0.00 0.05 0.04
4.4: 0.59 0.05 0.01 0.00 0.00 0.00 0.05 0.04
4.6: 0.57 0.02 0.01 0.01 0.00 0.00 0.04 0.04
4.8: 0.70 0.02 0.01 0.01 0.01 0.01 0.05 0.05
5.0: 0.73 0.02 0.01 0.01 0.01 0.01 0.06 0.06
5.2: 0.76 0.02 0.01 0.01 0.01 0.01 0.06 0.06
5.4: 0.69 0.02 0.01 0.00 0.01 0.01 0.06 0.06
5.6: 0.75 0.02 0.01 0.00 0.01 0.01 0.06 0.07
5.8: 0.71 0.01 0.01 0.00 0.00 0.01 0.06 0.07
6.0: 0.68 0.01 0.01 0.00 0.00 0.00 0.05 0.07
6.2: 0.78 0.01 0.01 0.00 0.01 0.01 0.05 0.08

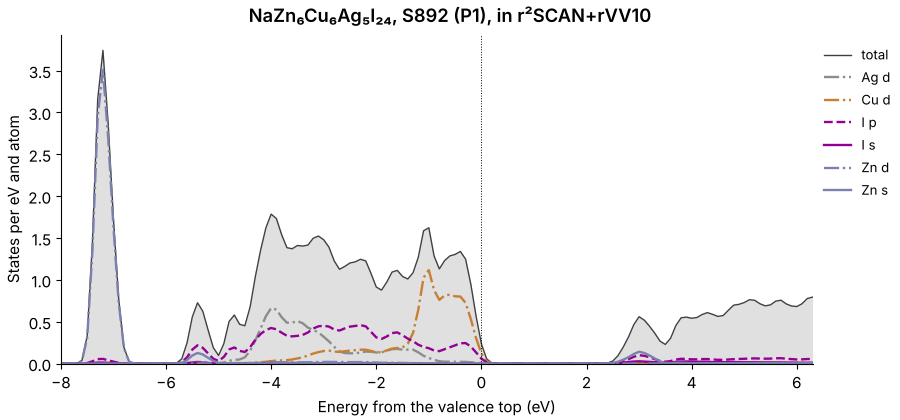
Density of states of S892, smeared by 0.1 eV. The gap on the k-mesh is 2.21 eV. The valence top has most weight on Cu d, and the conduction bottom on I s. No bands along a path were calculated for this cell of 42 atoms.

S894, an ordered state, has 42 atoms in the cell that was calculated.
Its relaxation, from the learned potential's structure, with the volume in Å³/atom, the pressure in GPa, the largest force in eV/Å and the energy in meV/atom above the last step's:
32.593 +0.04 0.135 +1.24
33.249 -0.37 0.134 +1.33
32.812 +0.04 0.024 +0.05
32.928 +0.07 0.013 0.00
33.130 -0.10 0.018 +0.13
32.991 -0.09 0.018 +0.01
32.948 +0.06 0.009 0.00
Relaxed:
P1; a 8.792, b 13.401, c 13.850, α 66.0, β 72.0, γ 71.6
Na 0.411 0.041 0.003
Zn 0.087 0.438 0.861
Zn 0.428 0.935 0.693
Zn 0.766 0.436 0.523
Zn 0.090 0.932 0.367
Zn 0.422 0.435 0.194
Zn 0.789 0.919 0.031
Cu 0.508 0.187 0.765
Cu 0.180 0.689 0.944
Cu 0.177 0.184 0.444
Cu 0.839 0.685 0.612
Cu 0.829 0.191 0.110
Cu 0.513 0.685 0.275
Ag 0.930 0.933 0.698
Ag 0.603 0.439 0.858
Ag 0.594 0.933 0.363
Ag 0.263 0.437 0.526
Ag 0.927 0.434 0.194
I 0.973 0.571 0.974
I 0.786 0.069 0.829
I 0.904 0.298 0.904
I 0.706 0.800 0.740
I 0.636 0.062 0.139
I 0.123 0.569 0.659
I 0.239 0.798 0.735
I 0.377 0.307 0.896
I 0.632 0.569 0.638
I 0.462 0.070 0.491
I 0.574 0.302 0.563
I 0.372 0.799 0.406
I 0.298 0.070 0.803
I 0.799 0.572 0.323
I 0.900 0.797 0.407
I 0.041 0.301 0.572
I 0.301 0.571 0.305
I 0.103 0.066 0.167
I 0.235 0.298 0.237
I 0.074 0.813 0.063
I 0.967 0.068 0.478
I 0.463 0.568 0.992
I 0.582 0.797 0.070
I 0.701 0.302 0.241
Na has 6 I at 2.97–3.47 Å; Zn has 4 I at 2.53–2.70 Å; Cu has 4 I at 2.57–2.66 Å; Ag has 4 I at 2.79–2.87 Å.
By those neighbours, no two Na share an anion; no two Zn share an anion; no two Cu share an anion; no two Ag share an anion. All the bonds between cations and anions together form a three-dimensional network.

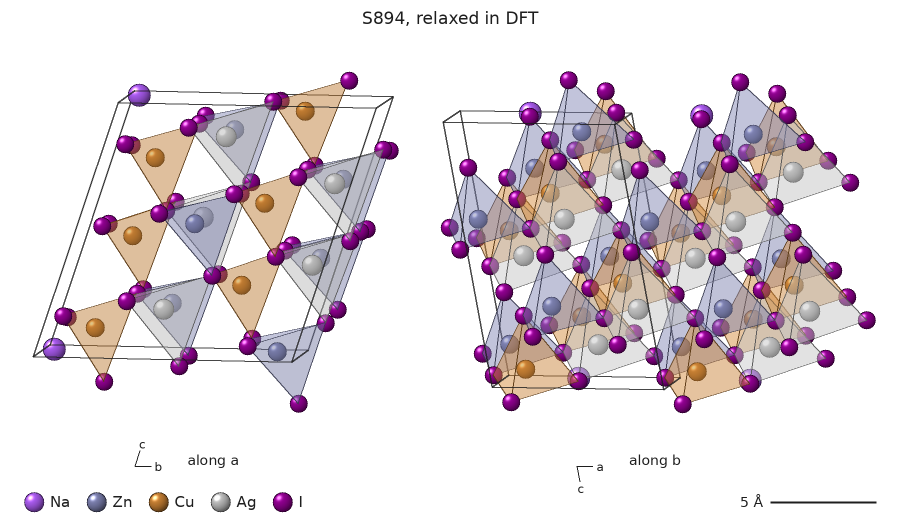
S894, relaxed in DFT, seen along a (left) and along b (right), with its conventional cell outlined. Polyhedra are drawn round Zn, Cu and Ag, and the bonds of Na are left out.

Volume 32.95 Å³/atom. Energy +2.4 meV/atom above DFT's lowest, where the learned potential had +3.9 above its own lowest of these.
On the final k-mesh, 3×2×2, the largest force is 0.016 eV/Å.
The gap is 2.16 eV, and direct.
The valence top lies at k = (0.000, 0.000, 0.000) in the calculated cell's axes, and is 57% Cu d, 35% I p and 5% Ag d. Its inverse masses along x, y and z are 0.70, 1.65 and 0.70 per electron mass.
The conduction bottom lies at k = (0.000, 0.000, 0.000) in the calculated cell's axes, and is 34% I s, 28% Zn s, 15% I p, 10% Ag s and 6% Cu s. Its inverse masses along x, y and z are 4.14, 3.83 and 3.95 per electron mass.
The relaxation and the bands in r²SCAN+rVV10 took 5584 s on 60 CPU cores (Intel(R) Xeon(R) Processor).
In our DFT code, on that code's own k-mesh, r²SCAN without rVV10 gives a gap of 2.21 eV and the hybrid with 21.5% exact exchange 3.82 eV. That share is 1/ε∞, with ε∞ = 4.65 from r²SCAN's linear response for F1-1, since this one's own ε∞ wasn't calculated. Adding the shift gives 3.76 eV.
The density of states per eV and atom, smeared by 0.1 eV, against the energy in eV from the valence top. An orbital's share counts only what lies in the atoms' spheres. Energies with no states are left out. Columns: total, Cu s, Cu d, Zn s, Zn d, Ag d, I p, I d.
-7.4: 0.43 0.00 0.00 0.00 0.40 0.00 0.01 0.00
-7.2: 4.14 0.00 0.00 0.00 3.86 0.00 0.07 0.00
-7.0: 2.50 0.00 0.00 0.00 2.36 0.00 0.03 0.00
-6.8: 0.06 0.00 0.00 0.00 0.06 0.00 0.00 0.00
-5.6: 0.12 0.00 0.00 0.02 0.00 0.00 0.04 0.00
-5.4: 0.86 0.01 0.01 0.15 0.00 0.03 0.26 0.00
-5.2: 0.44 0.00 0.00 0.07 0.00 0.01 0.13 0.00
-5.0: 0.01 0.00 0.00 0.00 0.00 0.00 0.00 0.00
-4.8: 0.10 0.01 0.00 0.00 0.00 0.01 0.03 0.00
-4.6: 0.73 0.05 0.00 0.00 0.01 0.10 0.23 0.00
-4.4: 1.10 0.04 0.01 0.00 0.01 0.21 0.33 0.00
-4.2: 0.92 0.01 0.01 0.00 0.01 0.28 0.25 0.00
-4.0: 1.73 0.01 0.03 0.01 0.01 0.69 0.39 0.00
-3.8: 1.83 0.01 0.04 0.00 0.01 0.71 0.42 0.00
-3.6: 1.28 0.01 0.03 0.00 0.01 0.50 0.28 0.00
-3.4: 1.19 0.01 0.05 0.00 0.01 0.40 0.29 0.00
-3.2: 1.24 0.01 0.09 0.00 0.02 0.29 0.37 0.00
-3.0: 1.31 0.01 0.12 0.00 0.02 0.25 0.42 0.00
-2.8: 1.31 0.00 0.13 0.00 0.02 0.23 0.44 0.00
-2.6: 1.30 0.00 0.15 0.00 0.02 0.19 0.45 0.00
-2.4: 1.67 0.01 0.25 0.00 0.02 0.18 0.60 0.00
-2.2: 1.32 0.00 0.22 0.00 0.01 0.16 0.46 0.00
-2.0: 0.91 0.00 0.15 0.00 0.01 0.14 0.30 0.00
-1.8: 1.06 0.00 0.20 0.00 0.01 0.18 0.33 0.00
-1.6: 1.38 0.00 0.26 0.00 0.01 0.23 0.44 0.00
-1.4: 1.16 0.00 0.16 0.00 0.01 0.20 0.41 0.00
-1.2: 0.25 0.00 0.11 0.00 0.00 0.03 0.06 0.00
-1.0: 0.93 0.00 0.72 0.00 0.00 0.02 0.07 0.00
-0.8: 1.52 0.00 1.12 0.00 0.00 0.03 0.15 0.01
-0.6: 1.33 0.00 0.90 0.00 0.00 0.02 0.17 0.01
-0.4: 1.78 0.00 1.08 0.00 0.01 0.04 0.31 0.01
-0.2: 1.23 0.00 0.68 0.00 0.01 0.03 0.26 0.00
0.0: 0.23 0.00 0.12 0.00 0.00 0.01 0.06 0.00
0.2: 0.01 0.00 0.00 0.00 0.00 0.00 0.00 0.00
2.2: 0.01 0.00 0.00 0.00 0.00 0.00 0.00 0.00
2.4: 0.01 0.00 0.00 0.00 0.00 0.00 0.00 0.00
2.6: 0.05 0.00 0.00 0.01 0.00 0.00 0.01 0.00
2.8: 0.21 0.00 0.00 0.04 0.00 0.00 0.03 0.01
3.0: 0.50 0.00 0.01 0.12 0.00 0.00 0.09 0.02
3.2: 0.48 0.00 0.01 0.13 0.00 0.00 0.09 0.02
3.4: 0.20 0.00 0.00 0.04 0.00 0.00 0.04 0.01
3.6: 0.23 0.00 0.00 0.01 0.00 0.00 0.02 0.01
3.8: 0.56 0.02 0.01 0.01 0.00 0.00 0.06 0.03
4.0: 0.86 0.06 0.01 0.01 0.01 0.01 0.08 0.05
4.2: 0.74 0.07 0.01 0.01 0.00 0.01 0.07 0.05
4.4: 0.62 0.06 0.01 0.01 0.00 0.01 0.06 0.04
4.6: 0.49 0.05 0.00 0.00 0.00 0.00 0.05 0.04
4.8: 0.39 0.01 0.00 0.00 0.00 0.00 0.03 0.03
5.0: 0.77 0.01 0.01 0.00 0.01 0.01 0.06 0.06
5.2: 0.71 0.01 0.01 0.00 0.01 0.01 0.06 0.06
5.4: 0.70 0.01 0.01 0.01 0.01 0.01 0.06 0.06
5.6: 0.75 0.01 0.01 0.01 0.00 0.01 0.06 0.07
5.8: 0.72 0.01 0.01 0.00 0.00 0.00 0.06 0.07
6.0: 0.63 0.01 0.01 0.00 0.00 0.00 0.04 0.07

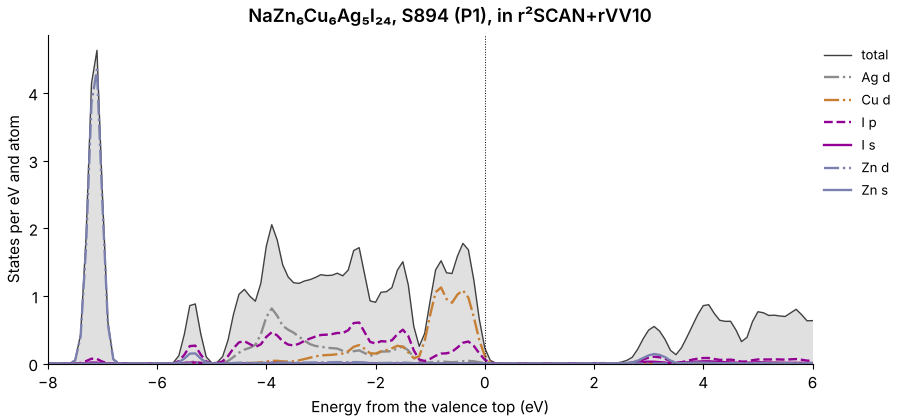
Density of states of S894, smeared by 0.1 eV. The gap on the k-mesh is 2.16 eV. The valence top has most weight on Cu d, and the conduction bottom on I s. No bands along a path were calculated for this cell of 42 atoms.

S908, an ordered state, has 42 atoms in the cell that was calculated.
Relaxed:
P1; a 8.799, b 11.495, c 14.795, α 91.7, β 90.9, γ 112.4
Na 0.446 0.275 0.257
Zn 0.146 0.343 0.344
Zn 0.169 0.335 0.828
Zn 0.504 0.999 0.998
Zn 0.495 0.998 0.499
Zn 0.830 0.666 0.666
Zn 0.833 0.670 0.164
Cu 0.578 0.668 0.415
Cu 0.584 0.666 0.914
Cu 0.928 0.331 0.076
Cu 0.907 0.333 0.577
Cu 0.249 0.999 0.747
Cu 0.252 0.990 0.252
Ag 0.990 0.001 0.993
Ag 0.993 0.000 0.499
Ag 0.329 0.665 0.664
Ag 0.333 0.670 0.165
Ag 0.665 0.335 0.833
I 0.864 0.735 0.497
I 0.644 0.759 0.254
I 0.436 0.425 0.426
I 0.044 0.088 0.818
I 0.871 0.737 0.995
I 0.640 0.758 0.754
I 0.446 0.422 0.923
I 0.052 0.091 0.321
I 0.205 0.403 0.169
I 0.981 0.425 0.918
I 0.783 0.090 0.091
I 0.369 0.752 0.486
I 0.195 0.400 0.660
I 0.931 0.411 0.415
I 0.776 0.088 0.590
I 0.377 0.753 0.987
I 0.536 0.069 0.831
I 0.307 0.091 0.587
I 0.113 0.756 0.756
I 0.730 0.426 0.149
I 0.541 0.065 0.331
I 0.302 0.079 0.087
I 0.111 0.750 0.258
I 0.705 0.420 0.656
Na has 6 I at 2.97–3.46 Å; Zn has 4 I at 2.53–2.70 Å; Cu has 4 I at 2.56–2.66 Å; Ag has 4 I at 2.79–2.87 Å.
By those neighbours, no two Na share an anion; no two Zn share an anion; no two Cu share an anion; no two Ag share an anion. All the bonds between cations and anions together form a three-dimensional network.
Volume 32.92 Å³/atom. Energy +2.6 meV/atom above DFT's lowest, where the learned potential had +4.0 above its own lowest of these.
On the final k-mesh, 3×2×2, the largest force is 0.026 eV/Å.
The gap is 2.14 eV, and direct.
The valence top lies at k = (0.000, 0.000, 0.000) in the calculated cell's axes, and is 57% Cu d, 35% I p and 5% Ag d. Its inverse masses along x, y and z are 0.60, 1.02 and 0.88 per electron mass.
The conduction bottom lies at k = (0.000, 0.000, 0.000) in the calculated cell's axes, and is 33% I s, 29% Zn s, 15% I p, 11% Ag s and 6% Cu s. Its inverse masses along x, y and z are 4.09, 3.90 and 3.92 per electron mass.
The relaxation and the bands in r²SCAN+rVV10 took 7116 s on 60 CPU cores (Intel(R) Xeon(R) Processor).
In our DFT code, on that code's own k-mesh, r²SCAN without rVV10 gives a gap of 2.19 eV and the hybrid with 21.5% exact exchange 3.80 eV. That share is 1/ε∞, with ε∞ = 4.65 from r²SCAN's linear response for F1-1, since this one's own ε∞ wasn't calculated. Adding the shift gives 3.75 eV.

S980, an ordered state, has 42 atoms in the cell that was calculated.
Relaxed:
P1; a 8.785, b 13.391, c 13.842, α 66.3, β 71.9, γ 71.2
Na 0.989 0.638 0.826
Zn 0.750 0.756 0.244
Zn 0.751 0.253 0.753
Zn 0.086 0.767 0.570
Zn 0.080 0.248 0.091
Zn 0.404 0.754 0.920
Zn 0.414 0.250 0.421
Cu 0.988 0.996 0.005
Cu 0.002 0.500 0.499
Cu 0.338 0.006 0.332
Cu 0.345 0.502 0.841
Cu 0.667 0.001 0.670
Cu 0.655 0.497 0.184
Ag 0.915 0.252 0.420
Ag 0.253 0.245 0.747
Ag 0.257 0.748 0.244
Ag 0.579 0.259 0.082
Ag 0.576 0.758 0.581
I 0.630 0.889 0.362
I 0.790 0.874 0.044
I 0.553 0.618 0.309
I 0.357 0.620 0.632
I 0.639 0.392 0.862
I 0.780 0.388 0.552
I 0.559 0.118 0.800
I 0.366 0.119 0.127
I 0.961 0.886 0.698
I 0.120 0.893 0.372
I 0.893 0.627 0.622
I 0.674 0.623 0.982
I 0.956 0.387 0.200
I 0.133 0.378 0.885
I 0.885 0.119 0.130
I 0.695 0.117 0.465
I 0.288 0.893 0.030
I 0.449 0.886 0.718
I 0.212 0.621 0.967
I 0.029 0.618 0.296
I 0.293 0.388 0.532
I 0.440 0.385 0.221
I 0.222 0.116 0.467
I 0.028 0.115 0.798
Na has 6 I at 2.95–3.51 Å; Zn has 4 I at 2.56–2.68 Å; Cu has 4 I at 2.56–2.66 Å; Ag has 4 I at 2.79–2.87 Å.
By those neighbours, no two Na share an anion; no two Zn share an anion; no two Cu share an anion; no two Ag share an anion. All the bonds between cations and anions together form a three-dimensional network.
Volume 32.86 Å³/atom. Energy +3.2 meV/atom above DFT's lowest, where the learned potential had +5.1 above its own lowest of these.
On the final k-mesh, 3×2×2, the largest force is 0.023 eV/Å.
The gap is 2.13 eV, and direct.
The valence top lies at k = (0.000, 0.000, 0.000) in the calculated cell's axes, and is 58% Cu d, 35% I p and 4% Ag d. Its inverse masses along x, y and z are 0.91, 1.38 and 0.47 per electron mass.
The conduction bottom lies at k = (0.000, 0.000, 0.000) in the calculated cell's axes, and is 33% I s, 28% Zn s, 16% I p, 10% Ag s and 6% Cu s. Its inverse masses along x, y and z are 4.14, 3.69 and 4.03 per electron mass.
The relaxation and the bands in r²SCAN+rVV10 took 894 s on 60 CPU cores (AMD EPYC), not counting earlier runs of it.
In our DFT code, on that code's own k-mesh, r²SCAN without rVV10 gives a gap of 2.18 eV and the hybrid with 21.5% exact exchange 3.79 eV. That share is 1/ε∞, with ε∞ = 4.65 from r²SCAN's linear response for F1-1, since this one's own ε∞ wasn't calculated. Adding the shift gives 3.74 eV.
